# The electronic structure of SrLi2ThO4, state by state

The nominal charges in SrLi2ThO4 are Sr +2, Li +1, Th +4 and O -2. A search with the open learned potential PET-OMat (pet-omat-s v1.0.0), an open potential that learned PBE found its low states, of which a few were chosen to stand for the rest. The states were relaxed in DFT (VASP 6.6.1, r²SCAN+rVV10, PAW, a cutoff of 600 eV, no spin-orbit coupling and no U), keeping their symmetry. They were picked by the potential's energies, as the lowest states of the close polymorphs and of some unlike ones, with samples of the orderings, so some low states are left out. The relaxations used a coarser k-mesh than the final energies and bands. A structure is given by its space group, its conventional cell in Å and degrees, and one atom of each site, with its Wyckoff position and fractional coordinates. Wave vectors and meshes refer to the primitive cell that was calculated, which isn't always the one printed. An atom's neighbours are those within 1.2 times the distance of its nearest, with each distance scaled by the two atoms' covalent radii, and any within the sum of those radii.

F1-1, one ordering of polymorph F1, has 16 atoms in the cell that was calculated.
Its relaxation, from the learned potential's structure, with the volume in Å³/atom, the pressure in GPa, the largest force in eV/Å and the energy in meV/atom above the last step's:
13.311 -2.87 0.209 +4.37
12.877 +0.15 0.104 +0.12
12.869 0.00 0.023 +0.01
12.861 +0.03 0.013 0.00
Relaxed:
P-1; a 5.809, b 5.839, c 6.208, α 93.7, β 90.2, γ 101.7
Sr 2i 0.205 0.329 0.427
Li 2i 0.623 0.095 0.364
Li 2i 0.678 0.708 0.148
Th 2i 0.203 0.802 0.063
O 2i 0.916 0.508 0.211
O 2i 0.085 0.000 0.769
O 2i 0.568 0.248 0.639
O 2i 0.437 0.196 0.120
Sr has 7 O at 2.51–2.94 Å; Li has 4 O at 1.93–2.08 Å; Th has 7 O at 2.34–2.43 Å.
By those neighbours, the Sr polyhedra share edges with one another and form sheets; the Li polyhedra share corners and edges with one another and form chains; the Th polyhedra share edges with one another and form sheets. All the bonds between cations and anions together form a three-dimensional network.

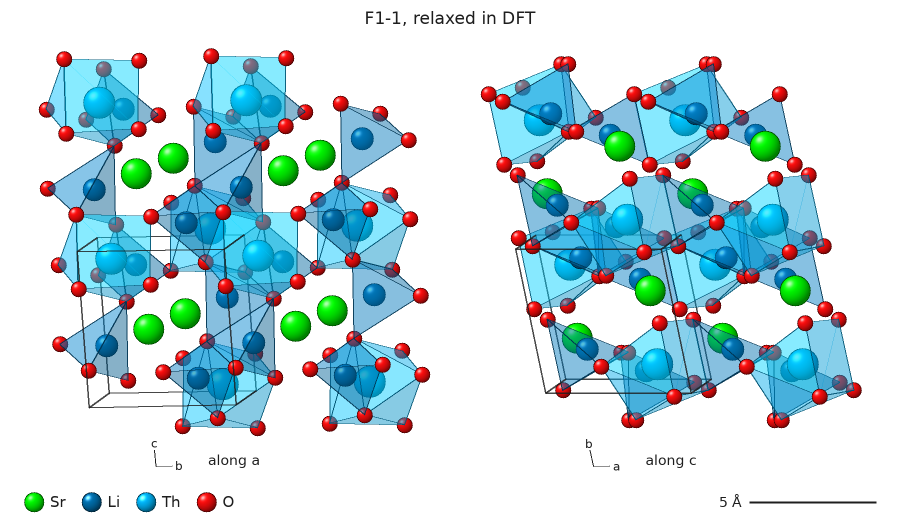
F1-1, relaxed in DFT, seen along a (left) and along c (right), with its conventional cell outlined. Polyhedra are drawn round Li and Th, and the bonds of Sr are left out.

Volume 12.86 Å³/atom. Energy 0.0 meV/atom above DFT's lowest, where the learned potential had 0.0 above its own lowest of these.
On the final k-mesh, 4×4×4, the largest force is 0.013 eV/Å.
The gap is 4.55 eV, and direct.
The valence top lies at Γ, and is 88% O p, 6% Th p and 5% Th f. Its inverse masses along x, y and z are 0.62, 1.42 and 0.01 per electron mass.
The conduction bottom lies at Γ, and is 39% Th f, 14% O s, 13% Sr s, 10% Th s and 7% O p. Its inverse masses along x, y and z are 1.10, 1.77 and 1.33 per electron mass.
The relaxation and the bands in r²SCAN+rVV10 took 901 s on 16 CPU cores (AMD EPYC).
In our DFT code, on that code's own k-mesh, r²SCAN without rVV10 gives a gap of 4.61 eV and the hybrid with 26.7% exact exchange 6.84 eV. That share is 1/ε∞, with ε∞ = 3.74 from r²SCAN's linear response for this state. Adding the shift gives 6.78 eV.
The bands nearest the valence top, in eV from it:
Γ: -1.08 -0.86 -0.83 -0.75 -0.60 -0.56 -0.49 0.00 4.55 5.50 5.63 5.68 5.89 6.04 6.08 6.16
X: -1.14 -0.84 -0.83 -0.77 -0.77 -0.51 -0.37 -0.26 5.03 5.33 5.39 5.50 5.78 5.88 6.05 6.18
Y: -1.07 -0.96 -0.86 -0.72 -0.65 -0.49 -0.34 -0.01 5.00 5.06 5.11 5.80 5.94 6.00 6.17 6.20
Z: -1.23 -1.12 -1.05 -1.00 -0.70 -0.62 -0.43 -0.29 5.06 5.52 5.61 5.74 5.96 6.09 6.20 6.29
R_2: -1.18 -1.04 -0.91 -0.65 -0.64 -0.50 -0.30 -0.11 4.73 5.14 5.40 5.56 5.97 6.01 6.11 6.31
T_2: -1.22 -1.14 -0.99 -0.85 -0.84 -0.71 -0.45 -0.24 5.00 5.03 5.46 5.75 5.87 6.00 6.15 6.32
U_2: -1.02 -0.94 -0.79 -0.71 -0.63 -0.48 -0.39 -0.23 5.10 5.18 5.49 5.71 5.82 6.07 6.20 6.37
V_2: -1.06 -0.86 -0.80 -0.79 -0.59 -0.54 -0.49 -0.42 4.96 4.99 5.49 5.50 5.84 5.88 6.15 6.17
0.1 of the way from Γ to X: -1.08 -0.87 -0.82 -0.76 -0.62 -0.56 -0.48 -0.01 4.56 5.48 5.64 5.68 5.89 6.02 6.10 6.14
0.2 of the way from Γ to X: -1.08 -0.88 -0.82 -0.76 -0.66 -0.56 -0.47 -0.04 4.60 5.44 5.64 5.68 5.88 6.00 6.10 6.13
0.3 of the way from Γ to X: -1.07 -0.89 -0.84 -0.73 -0.72 -0.58 -0.44 -0.08 4.66 5.38 5.63 5.68 5.88 5.97 6.06 6.15
0.4 of the way from Γ to X: -1.05 -0.92 -0.86 -0.77 -0.70 -0.61 -0.42 -0.12 4.74 5.32 5.58 5.69 5.89 5.94 6.03 6.16
0.5 of the way from Γ to X: -1.05 -0.94 -0.86 -0.80 -0.66 -0.65 -0.39 -0.16 4.82 5.27 5.53 5.71 5.87 5.89 6.01 6.16
0.6 of the way from Γ to X: -1.12 -0.93 -0.85 -0.80 -0.69 -0.61 -0.37 -0.19 4.91 5.22 5.49 5.73 5.80 5.89 6.01 6.15
0.7 of the way from Γ to X: -1.16 -0.90 -0.85 -0.80 -0.72 -0.58 -0.35 -0.23 4.98 5.20 5.45 5.71 5.75 5.88 6.02 6.16
0.8 of the way from Γ to X: -1.15 -0.87 -0.84 -0.79 -0.74 -0.54 -0.35 -0.25 5.02 5.23 5.42 5.62 5.77 5.88 6.03 6.16
0.9 of the way from Γ to X: -1.15 -0.85 -0.83 -0.78 -0.76 -0.52 -0.37 -0.26 5.03 5.28 5.40 5.54 5.78 5.88 6.04 6.17
0.1 of the way from Y to Γ: -1.05 -0.97 -0.86 -0.73 -0.64 -0.48 -0.35 -0.01 5.00 5.05 5.12 5.80 5.94 6.00 6.17 6.21
0.2 of the way from Y to Γ: -1.02 -0.97 -0.86 -0.75 -0.65 -0.48 -0.36 -0.01 4.99 5.05 5.14 5.81 5.93 6.00 6.16 6.22
0.3 of the way from Y to Γ: -1.00 -0.99 -0.87 -0.76 -0.65 -0.48 -0.38 -0.01 4.95 5.09 5.18 5.81 5.93 6.00 6.14 6.21
0.4 of the way from Y to Γ: -1.01 -0.98 -0.88 -0.76 -0.67 -0.48 -0.40 0.00 4.88 5.15 5.23 5.83 5.92 6.00 6.12 6.20
0.5 of the way from Y to Γ: -1.02 -0.97 -0.88 -0.77 -0.67 -0.48 -0.43 0.00 4.81 5.22 5.29 5.84 5.91 6.00 6.10 6.18
0.6 of the way from Y to Γ: -1.01 -0.93 -0.87 -0.78 -0.66 -0.50 -0.45 0.00 4.73 5.30 5.36 5.85 5.89 6.00 6.08 6.17
0.7 of the way from Y to Γ: -1.03 -0.88 -0.85 -0.80 -0.63 -0.53 -0.47 0.00 4.66 5.38 5.43 5.84 5.89 6.00 6.07 6.16
0.8 of the way from Y to Γ: -1.06 -0.87 -0.82 -0.79 -0.60 -0.56 -0.48 0.00 4.60 5.45 5.50 5.79 5.89 6.01 6.07 6.16
0.9 of the way from Y to Γ: -1.08 -0.86 -0.83 -0.76 -0.59 -0.57 -0.49 0.00 4.56 5.49 5.58 5.74 5.89 6.03 6.08 6.15
0.1 of the way from Γ to Z: -1.11 -0.88 -0.81 -0.75 -0.60 -0.56 -0.49 -0.02 4.57 5.50 5.62 5.69 5.89 6.04 6.08 6.15
0.2 of the way from Γ to Z: -1.13 -0.91 -0.79 -0.76 -0.60 -0.55 -0.48 -0.06 4.63 5.50 5.61 5.70 5.91 6.02 6.09 6.14
0.3 of the way from Γ to Z: -1.12 -0.96 -0.80 -0.77 -0.61 -0.52 -0.47 -0.12 4.72 5.50 5.59 5.71 5.92 6.00 6.09 6.13
0.4 of the way from Γ to Z: -1.12 -1.01 -0.85 -0.79 -0.63 -0.50 -0.46 -0.19 4.82 5.50 5.58 5.72 5.93 6.00 6.09 6.14
0.5 of the way from Γ to Z: -1.12 -1.06 -0.91 -0.82 -0.65 -0.50 -0.45 -0.24 4.91 5.50 5.57 5.73 5.93 6.02 6.08 6.17
0.6 of the way from Γ to Z: -1.14 -1.08 -0.98 -0.87 -0.66 -0.52 -0.44 -0.28 4.99 5.51 5.58 5.73 5.93 6.06 6.07 6.20
0.7 of the way from Γ to Z: -1.17 -1.11 -1.03 -0.92 -0.67 -0.55 -0.45 -0.28 5.03 5.52 5.59 5.74 5.94 6.06 6.11 6.24
0.8 of the way from Γ to Z: -1.19 -1.13 -1.04 -0.96 -0.69 -0.58 -0.44 -0.29 5.05 5.52 5.60 5.74 5.95 6.07 6.15 6.27
0.9 of the way from Γ to Z: -1.22 -1.12 -1.04 -0.99 -0.70 -0.61 -0.44 -0.29 5.06 5.52 5.61 5.74 5.96 6.09 6.18 6.29
0.1 of the way from R_2 to Γ: -1.17 -1.03 -0.90 -0.70 -0.59 -0.48 -0.30 -0.11 4.74 5.14 5.41 5.57 5.95 6.00 6.12 6.32
0.2 of the way from R_2 to Γ: -1.16 -1.02 -0.85 -0.71 -0.58 -0.45 -0.30 -0.11 4.77 5.15 5.43 5.59 5.92 5.97 6.13 6.33
0.3 of the way from R_2 to Γ: -1.16 -1.00 -0.83 -0.66 -0.59 -0.44 -0.29 -0.11 4.81 5.15 5.46 5.63 5.90 5.94 6.14 6.32
0.4 of the way from R_2 to Γ: -1.12 -0.96 -0.83 -0.64 -0.59 -0.46 -0.29 -0.09 4.86 5.14 5.48 5.68 5.89 5.92 6.14 6.26
0.5 of the way from R_2 to Γ: -1.07 -0.94 -0.83 -0.69 -0.59 -0.50 -0.30 -0.07 4.90 5.14 5.49 5.71 5.90 5.93 6.14 6.22
0.6 of the way from R_2 to Γ: -1.04 -0.93 -0.84 -0.75 -0.60 -0.53 -0.33 -0.04 4.87 5.18 5.51 5.72 5.90 5.96 6.14 6.19
0.7 of the way from R_2 to Γ: -1.05 -0.91 -0.84 -0.80 -0.61 -0.55 -0.38 -0.03 4.78 5.27 5.54 5.72 5.91 5.99 6.14 6.19
0.8 of the way from R_2 to Γ: -1.09 -0.86 -0.84 -0.81 -0.61 -0.55 -0.43 -0.01 4.67 5.38 5.57 5.72 5.91 5.99 6.12 6.16
0.9 of the way from R_2 to Γ: -1.09 -0.86 -0.83 -0.78 -0.60 -0.56 -0.47 0.00 4.58 5.47 5.59 5.72 5.89 6.00 6.10 6.16
0.1 of the way from Γ to T_2: -1.11 -0.87 -0.80 -0.76 -0.60 -0.57 -0.48 -0.02 4.58 5.49 5.59 5.72 5.89 6.03 6.08 6.14
0.2 of the way from Γ to T_2: -1.11 -0.89 -0.79 -0.76 -0.60 -0.57 -0.46 -0.06 4.67 5.46 5.54 5.77 5.91 6.00 6.06 6.14
0.3 of the way from Γ to T_2: -1.09 -0.93 -0.82 -0.75 -0.61 -0.56 -0.43 -0.12 4.78 5.40 5.50 5.79 5.93 6.00 6.03 6.17
0.4 of the way from Γ to T_2: -1.08 -1.01 -0.86 -0.76 -0.64 -0.55 -0.39 -0.20 4.89 5.32 5.47 5.80 5.94 6.01 6.05 6.19
0.5 of the way from Γ to T_2: -1.10 -1.05 -0.93 -0.77 -0.68 -0.54 -0.36 -0.27 4.96 5.24 5.46 5.81 5.93 5.99 6.13 6.18
0.6 of the way from Γ to T_2: -1.14 -1.05 -1.02 -0.79 -0.71 -0.54 -0.37 -0.30 5.00 5.17 5.45 5.81 5.91 6.00 6.16 6.23
0.7 of the way from Γ to T_2: -1.15 -1.14 -1.02 -0.83 -0.72 -0.57 -0.43 -0.28 5.01 5.11 5.45 5.80 5.88 6.01 6.15 6.28
0.8 of the way from Γ to T_2: -1.23 -1.14 -1.00 -0.89 -0.72 -0.65 -0.45 -0.26 5.01 5.06 5.45 5.78 5.87 6.01 6.15 6.31
0.9 of the way from Γ to T_2: -1.23 -1.14 -0.97 -0.92 -0.75 -0.71 -0.45 -0.25 5.00 5.04 5.46 5.76 5.87 6.00 6.15 6.32
0.1 of the way from U_2 to Γ: -1.02 -0.95 -0.80 -0.73 -0.62 -0.50 -0.36 -0.23 5.06 5.22 5.51 5.71 5.83 6.06 6.19 6.35
0.2 of the way from U_2 to Γ: -1.01 -0.96 -0.82 -0.77 -0.61 -0.55 -0.33 -0.21 5.01 5.25 5.56 5.72 5.84 6.03 6.18 6.29
0.3 of the way from U_2 to Γ: -1.00 -0.96 -0.87 -0.81 -0.61 -0.57 -0.30 -0.18 4.96 5.27 5.61 5.73 5.86 6.01 6.17 6.24
0.4 of the way from U_2 to Γ: -1.00 -0.94 -0.92 -0.86 -0.65 -0.56 -0.29 -0.15 4.92 5.30 5.60 5.75 5.89 6.01 6.15 6.19
0.5 of the way from U_2 to Γ: -1.01 -0.97 -0.91 -0.89 -0.68 -0.56 -0.30 -0.12 4.88 5.34 5.55 5.78 5.92 6.01 6.14 6.17
0.6 of the way from U_2 to Γ: -1.04 -0.96 -0.92 -0.85 -0.69 -0.56 -0.33 -0.08 4.81 5.38 5.52 5.78 5.92 6.01 6.14 6.15
0.7 of the way from U_2 to Γ: -1.07 -0.94 -0.88 -0.82 -0.67 -0.56 -0.38 -0.05 4.73 5.42 5.55 5.76 5.91 6.00 6.13 6.17
0.8 of the way from U_2 to Γ: -1.10 -0.90 -0.85 -0.79 -0.65 -0.56 -0.43 -0.02 4.64 5.45 5.60 5.72 5.89 6.00 6.12 6.17
0.9 of the way from U_2 to Γ: -1.09 -0.87 -0.84 -0.76 -0.61 -0.56 -0.47 -0.01 4.58 5.48 5.63 5.69 5.89 6.01 6.11 6.16
0.1 of the way from Γ to V_2: -1.08 -0.88 -0.82 -0.75 -0.63 -0.57 -0.48 -0.01 4.58 5.47 5.59 5.73 5.89 6.02 6.09 6.13
0.2 of the way from Γ to V_2: -1.07 -0.90 -0.80 -0.76 -0.72 -0.56 -0.46 -0.04 4.66 5.40 5.52 5.79 5.89 6.00 6.08 6.14
0.3 of the way from Γ to V_2: -1.06 -0.93 -0.83 -0.79 -0.74 -0.56 -0.43 -0.09 4.76 5.32 5.43 5.85 5.88 5.97 6.06 6.18
0.4 of the way from Γ to V_2: -1.07 -1.00 -0.85 -0.81 -0.71 -0.57 -0.40 -0.14 4.88 5.25 5.33 5.88 5.91 5.94 6.06 6.17
0.5 of the way from Γ to V_2: -1.08 -1.03 -0.84 -0.82 -0.67 -0.59 -0.38 -0.19 4.97 5.21 5.23 5.85 5.91 5.95 6.06 6.15
0.6 of the way from Γ to V_2: -1.05 -1.02 -0.83 -0.81 -0.63 -0.59 -0.37 -0.26 5.01 5.14 5.23 5.79 5.89 5.97 6.07 6.14
0.7 of the way from Γ to V_2: -1.03 -0.98 -0.83 -0.79 -0.62 -0.56 -0.38 -0.32 5.00 5.06 5.29 5.72 5.87 5.96 6.09 6.14
0.8 of the way from Γ to V_2: -1.03 -0.93 -0.82 -0.78 -0.62 -0.54 -0.42 -0.37 4.99 5.01 5.36 5.64 5.85 5.93 6.12 6.15
0.9 of the way from Γ to V_2: -1.05 -0.88 -0.81 -0.78 -0.61 -0.53 -0.47 -0.41 4.97 4.99 5.43 5.56 5.84 5.90 6.14 6.17
The density of states per eV and atom, smeared by 0.1 eV, against the energy in eV from the valence top. An orbital's share counts only what lies in the atoms' spheres. Energies with no states are left out. Columns: total, O p, Sr d, Th d, Th f.
-3.6: 0.01 0.00 0.00 0.00 0.00
-3.4: 0.17 0.08 0.00 0.01 0.00
-3.2: 0.50 0.25 0.01 0.04 0.00
-3.0: 0.75 0.39 0.01 0.06 0.00
-2.8: 0.84 0.45 0.01 0.06 0.01
-2.6: 0.81 0.44 0.01 0.06 0.01
-2.4: 0.81 0.46 0.01 0.05 0.01
-2.2: 0.93 0.54 0.01 0.04 0.02
-2.0: 1.07 0.63 0.02 0.04 0.02
-1.8: 1.03 0.62 0.02 0.03 0.03
-1.6: 1.09 0.68 0.02 0.03 0.03
-1.4: 1.14 0.72 0.02 0.02 0.03
-1.2: 1.20 0.78 0.02 0.02 0.03
-1.0: 1.19 0.78 0.02 0.02 0.03
-0.8: 1.07 0.71 0.01 0.01 0.04
-0.6: 0.98 0.66 0.01 0.01 0.03
-0.4: 0.80 0.55 0.01 0.01 0.02
-0.2: 0.49 0.34 0.00 0.00 0.02
0.0: 0.10 0.07 0.00 0.00 0.00
0.2: 0.01 0.00 0.00 0.00 0.00
4.6: 0.02 0.00 0.00 0.00 0.00
4.8: 0.20 0.01 0.02 0.02 0.05
5.0: 0.54 0.04 0.06 0.05 0.16
5.2: 0.45 0.03 0.05 0.04 0.14
5.4: 0.44 0.03 0.05 0.04 0.14
5.6: 0.47 0.03 0.05 0.04 0.18
5.8: 0.84 0.04 0.05 0.06 0.47
6.0: 1.08 0.05 0.05 0.06 0.69
6.2: 1.21 0.06 0.04 0.05 0.84
6.4: 1.58 0.08 0.05 0.06 1.15
6.6: 1.75 0.10 0.04 0.11 1.24
6.8: 1.13 0.08 0.03 0.10 0.73
7.0: 0.83 0.06 0.04 0.09 0.45
7.2: 0.77 0.06 0.06 0.09 0.36
7.4: 0.56 0.05 0.08 0.06 0.19
7.6: 0.58 0.05 0.10 0.06 0.17
7.8: 0.59 0.05 0.11 0.07 0.15
8.0: 0.49 0.04 0.09 0.07 0.11
8.2: 0.52 0.04 0.10 0.08 0.08
8.4: 0.46 0.04 0.11 0.07 0.06
8.6: 0.50 0.04 0.14 0.06 0.07
8.8: 0.54 0.04 0.17 0.07 0.06
9.0: 0.57 0.04 0.19 0.07 0.05
9.2: 0.57 0.04 0.20 0.08 0.04
9.4: 0.54 0.04 0.18 0.08 0.03
9.6: 0.55 0.04 0.18 0.08 0.03
9.8: 0.55 0.05 0.20 0.07 0.02
10.0: 0.53 0.04 0.20 0.07 0.02
10.2: 0.39 0.04 0.14 0.06 0.02
10.4: 0.33 0.03 0.10 0.06 0.02
10.6: 0.49 0.06 0.13 0.11 0.03
10.8: 0.51 0.07 0.12 0.11 0.03
11.0: 0.49 0.07 0.12 0.10 0.02
11.2: 0.47 0.07 0.11 0.10 0.02
11.4: 0.42 0.06 0.09 0.09 0.02
11.6: 0.39 0.06 0.09 0.08 0.02
11.8: 0.46 0.07 0.10 0.09 0.02
12.0: 0.43 0.06 0.08 0.09 0.02

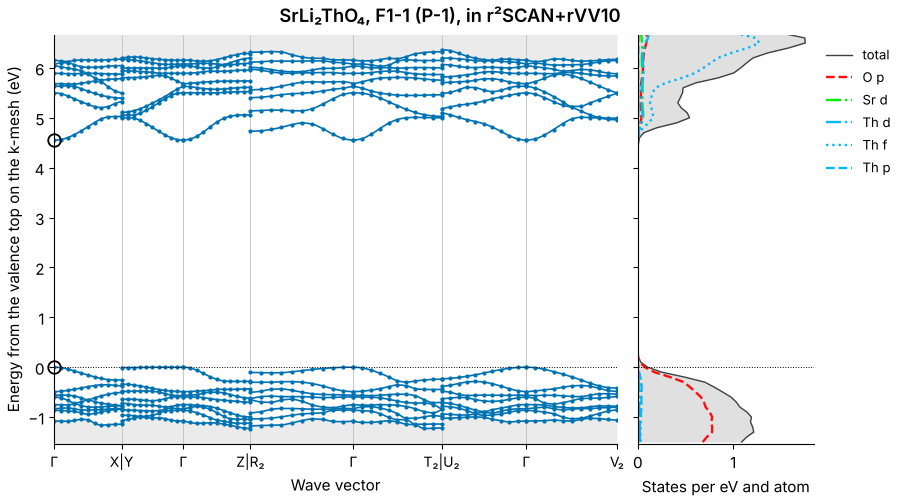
Bands and density of states of F1-1, in its cell of 16 atoms. The gap is 4.55 eV and direct. The valence top lies at Γ with most weight on O p, and the conduction bottom at Γ with most on Th f. Dots are calculated levels and lines join them in order of energy; only 16 bands round the valence top were kept, and any others lie in the grey areas. Rings mark the band edges.

F1-SQS, a special quasirandom structure of polymorph F1, has 64 atoms in the cell that was calculated.
Its relaxation, from the learned potential's structure, with the volume in Å³/atom, the pressure in GPa, the largest force in eV/Å and the energy in meV/atom above the last step's:
13.126 -2.96 0.267 +4.66
12.910 -1.57 0.181 +1.27
12.655 +0.36 0.114 +0.29
12.659 +0.23 0.059 +0.07
12.697 -0.07 0.047 +0.01
12.687 +0.10 0.020 0.00
Relaxed:
P1; a 5.832, b 11.543, c 13.626, α 65.0, β 84.8, γ 77.5
Sr 0.305 0.505 0.286
Sr 0.292 0.775 0.784
Sr 0.689 0.982 0.715
Sr 0.305 0.915 0.970
Sr 0.683 0.838 0.535
Sr 0.702 0.240 0.209
Sr 0.308 0.169 0.466
Sr 0.702 0.078 0.034
Li 0.883 0.132 0.818
Li 0.116 0.621 0.686
Li 0.880 0.330 0.932
Li 0.161 0.379 0.571
Li 0.889 0.390 0.313
Li 0.124 0.855 0.184
Li 0.876 0.580 0.436
Li 0.155 0.635 0.076
Li 0.833 0.693 0.821
Li 0.157 0.060 0.672
Li 0.833 0.885 0.926
Li 0.131 0.897 0.572
Li 0.836 0.932 0.326
Li 0.164 0.322 0.173
Li 0.833 0.134 0.420
Li 0.173 0.117 0.069
Th 0.309 0.251 0.784
Th 0.706 0.493 0.715
Th 0.293 0.425 0.962
Th 0.709 0.322 0.531
Th 0.696 0.737 0.220
Th 0.289 0.674 0.468
Th 0.702 0.582 0.032
Th 0.297 0.021 0.283
O 0.567 0.320 0.867
O 0.420 0.676 0.626
O 0.928 0.307 0.687
O 0.073 0.161 0.929
O 0.947 0.597 0.567
O 0.071 0.446 0.810
O 0.580 0.069 0.866
O 0.445 0.440 0.621
O 0.572 0.561 0.390
O 0.418 0.934 0.144
O 0.915 0.551 0.184
O 0.041 0.399 0.441
O 0.917 0.846 0.076
O 0.054 0.704 0.321
O 0.613 0.310 0.375
O 0.440 0.689 0.125
O 0.614 0.788 0.895
O 0.407 0.205 0.631
O 0.939 0.783 0.687
O 0.067 0.625 0.943
O 0.911 0.119 0.559
O 0.061 0.970 0.815
O 0.580 0.557 0.869
O 0.385 0.951 0.616
O 0.589 0.054 0.367
O 0.410 0.451 0.111
O 0.960 0.036 0.191
O 0.089 0.888 0.432
O 0.936 0.374 0.051
O 0.076 0.207 0.306
O 0.553 0.812 0.363
O 0.388 0.204 0.112
Sr has 7 O at 2.42–2.82 Å; Li has 3 or 4 O at 1.81–2.27 Å (uncounted ones from 2.25); Th has 7 O at 2.26–2.64 Å.
By those neighbours, the Sr polyhedra share corners and edges with one another and form a three-dimensional network; the Li polyhedra share corners and edges with one another and form sheets; the Th polyhedra share corners and edges with one another and form a three-dimensional network. All the bonds between cations and anions together form a three-dimensional network.

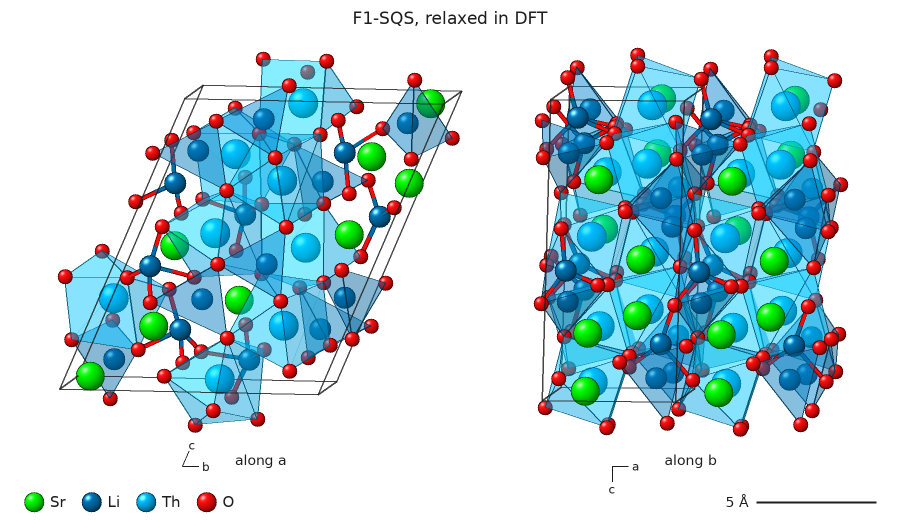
F1-SQS, relaxed in DFT, seen along a (left) and along b (right), with its conventional cell outlined. Polyhedra are drawn round Li and Th where four to nine neighbours enclose it, and the bonds of Sr are left out.

Volume 12.69 Å³/atom. Energy +33.3 meV/atom above DFT's lowest, where the learned potential had +36.8 above its own lowest of these.
On the final k-mesh, 4×3×2, the largest force is 0.021 eV/Å.
The gap is 4.39 eV, and direct to within 0.005 eV.
The valence top lies at k = (0.000, 0.000, 0.500) in the calculated cell's axes, and is 90% O p. Its inverse masses along x, y and z are 0.26, 0.44 and 0.01 per electron mass.
The conduction bottom lies at k = (0.500, 0.000, 0.000) in the calculated cell's axes, and is 41% Th f, 38% Th d and 13% O p. Its inverse masses along x, y and z are 0.19, 0.06 and 0.02 per electron mass.
The relaxation and the bands in r²SCAN+rVV10 took 4658 s on 60 CPU cores (Intel(R) Xeon(R) Processor).
In our DFT code, on that code's own k-mesh, r²SCAN without rVV10 gives a gap of 4.42 eV and the hybrid with 26.7% exact exchange 6.71 eV. That share is 1/ε∞, with ε∞ = 3.74 from r²SCAN's linear response for F1-1. Adding the shift gives 6.68 eV.
The density of states per eV and atom, smeared by 0.1 eV, against the energy in eV from the valence top. An orbital's share counts only what lies in the atoms' spheres. Energies with no states are left out. Columns: total, O p, Th d, Th f.
-4.0: 0.01 0.00 0.00 0.00
-3.8: 0.13 0.06 0.01 0.00
-3.6: 0.40 0.21 0.03 0.00
-3.4: 0.54 0.29 0.05 0.00
-3.2: 0.57 0.30 0.05 0.01
-3.0: 0.64 0.35 0.05 0.01
-2.8: 0.75 0.42 0.05 0.01
-2.6: 0.78 0.44 0.04 0.02
-2.4: 0.82 0.47 0.04 0.02
-2.2: 0.87 0.51 0.04 0.02
-2.0: 0.89 0.53 0.03 0.02
-1.8: 0.99 0.61 0.03 0.03
-1.6: 1.08 0.67 0.02 0.03
-1.4: 1.14 0.72 0.02 0.03
-1.2: 1.13 0.73 0.01 0.03
-1.0: 1.09 0.72 0.01 0.03
-0.8: 1.03 0.69 0.01 0.03
-0.6: 0.95 0.64 0.01 0.02
-0.4: 0.65 0.45 0.00 0.01
-0.2: 0.40 0.27 0.00 0.01
0.0: 0.14 0.10 0.00 0.00
4.2: 0.02 0.00 0.00 0.00
4.4: 0.20 0.01 0.04 0.06
4.6: 0.35 0.02 0.05 0.11
4.8: 0.37 0.02 0.04 0.15
5.0: 0.48 0.03 0.05 0.22
5.2: 0.72 0.04 0.06 0.38
5.4: 0.84 0.04 0.06 0.52
5.6: 0.98 0.04 0.05 0.66
5.8: 1.22 0.05 0.06 0.86
6.0: 1.31 0.06 0.06 0.95
6.2: 1.43 0.07 0.07 1.04
6.4: 1.26 0.08 0.08 0.88
6.6: 0.85 0.07 0.07 0.51
6.8: 0.63 0.06 0.08 0.30
7.0: 0.58 0.06 0.09 0.21

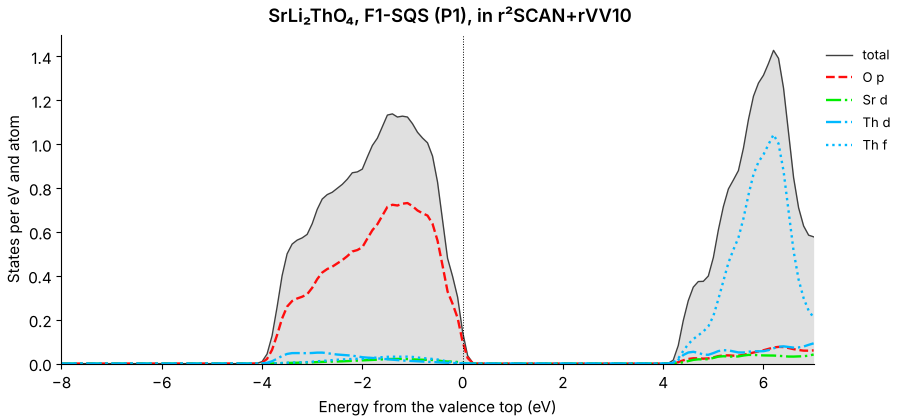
Density of states of F1-SQS, smeared by 0.1 eV. The gap on the k-mesh is 4.39 eV. The valence top has most weight on O p, and the conduction bottom on Th f. No bands along a path were calculated for this cell of 64 atoms.

S15, an ordered state, has 32 atoms in the cell that was calculated.
Its relaxation, from the learned potential's structure, with the volume in Å³/atom, the pressure in GPa, the largest force in eV/Å and the energy in meV/atom above the last step's:
13.196 -2.95 0.125 +4.23
12.835 -0.44 0.045 +0.12
12.765 +0.02 0.039 0.00
Relaxed:
P-1; a 5.727, b 5.777, c 12.749, α 80.8, β 88.6, γ 78.8
Sr 2i 0.169 0.293 0.226
Sr 2i 0.207 0.122 0.712
Li 2i 0.575 0.456 0.314
Li 2i 0.710 0.220 0.841
Li 2i 0.189 0.355 0.427
Li 2i 0.698 0.286 0.094
Th 2i 0.297 0.807 0.469
Th 2i 0.205 0.220 0.969
O 2i 0.304 0.413 0.558
O 2i 0.488 0.043 0.112
O 2i 0.796 0.438 0.949
O 2i 0.991 0.122 0.396
O 2i 0.232 0.643 0.317
O 2i 0.261 0.474 0.816
O 2i 0.993 0.029 0.116
O 2i 0.481 0.133 0.385
Sr has 7 O at 2.50–2.80 Å; Li has 4 O at 1.91–2.13 Å; Th has 7 O at 2.31–2.44 Å.
By those neighbours, the Sr polyhedra share edges with one another and form sheets; the Li polyhedra share corners and edges with one another and form a three-dimensional network; the Th polyhedra share edges with one another and form sheets. All the bonds between cations and anions together form a three-dimensional network.

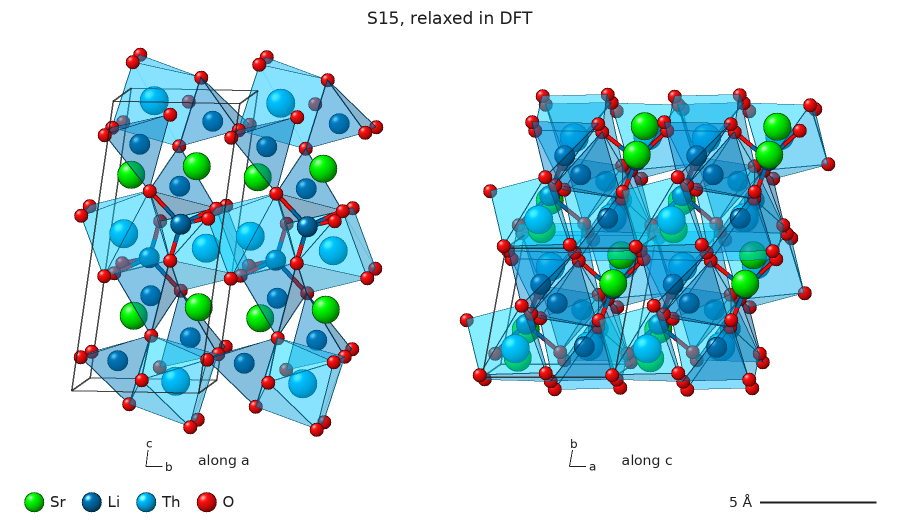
S15, relaxed in DFT, seen along a (left) and along c (right), with its conventional cell outlined. Polyhedra are drawn round Li and Th where four to nine neighbours enclose it, and the bonds of Sr are left out.

Volume 12.77 Å³/atom. Energy +11.1 meV/atom above DFT's lowest, where the learned potential had +17.1 above its own lowest of these.
On the final k-mesh, 4×4×2, the largest force is 0.029 eV/Å.
The gap is 4.41 eV, and the smallest direct one 4.50 eV.
The valence top lies at Γ, and is 89% O p, 4% Th f and 3% Th p. Its inverse masses along x, y and z are 1.18, 0.64 and 0.00 per electron mass.
The conduction bottom lies at Z, and is 39% Sr d, 37% Th d, 10% O p and 9% Th f. Its inverse masses along x, y and z are 0.79, 0.92 and 0.10 per electron mass.
The relaxation and the bands in r²SCAN+rVV10 took 1530 s on 60 CPU cores (Intel(R) Xeon(R) Processor).
In our DFT code, on that code's own k-mesh, r²SCAN without rVV10 gives a gap of 4.55 eV and the hybrid with 26.7% exact exchange 6.77 eV. That share is 1/ε∞, with ε∞ = 3.74 from r²SCAN's linear response for F1-1, since this one's own ε∞ wasn't calculated. Adding the shift gives 6.62 eV.
The bands nearest the valence top, in eV from it:
Γ: -0.55 -0.55 -0.51 -0.40 -0.32 -0.28 -0.07 0.00 4.64 5.02 5.15 5.33 5.50 5.51 5.70 5.86
X: -0.59 -0.54 -0.52 -0.39 -0.34 -0.28 -0.07 0.00 4.83 4.83 5.20 5.33 5.50 5.65 5.72 5.78
Y: -0.66 -0.64 -0.58 -0.48 -0.46 -0.38 -0.26 -0.24 5.04 5.23 5.32 5.36 5.60 5.73 5.74 5.83
Z: -0.57 -0.53 -0.42 -0.38 -0.35 -0.32 -0.17 -0.09 4.41 5.07 5.15 5.46 5.49 5.53 5.60 5.72
R_2: -0.61 -0.52 -0.48 -0.42 -0.36 -0.31 -0.22 -0.14 4.80 5.05 5.06 5.27 5.56 5.67 5.75 5.84
T_2: -0.61 -0.59 -0.52 -0.44 -0.34 -0.29 -0.17 -0.14 4.90 4.90 5.14 5.29 5.53 5.55 5.78 5.81
U_2: -0.60 -0.52 -0.41 -0.40 -0.36 -0.34 -0.18 -0.10 4.42 4.91 5.35 5.43 5.46 5.57 5.65 5.75
V_2: -0.67 -0.61 -0.58 -0.56 -0.47 -0.38 -0.29 -0.25 5.03 5.11 5.36 5.59 5.65 5.67 5.72 5.75
0.5 of the way from Γ to X: -0.58 -0.56 -0.49 -0.40 -0.33 -0.28 -0.07 0.00 4.70 4.95 5.20 5.31 5.49 5.60 5.68 5.83
0.5 of the way from Y to Γ: -0.66 -0.52 -0.50 -0.44 -0.34 -0.32 -0.27 -0.24 4.97 5.09 5.28 5.35 5.49 5.67 5.71 5.84
0.5 of the way from Γ to Z: -0.62 -0.59 -0.40 -0.38 -0.34 -0.24 -0.21 -0.11 4.61 4.94 5.15 5.32 5.46 5.53 5.81 5.85
0.5 of the way from R_2 to Γ: -0.64 -0.53 -0.46 -0.41 -0.35 -0.34 -0.16 -0.10 4.69 4.90 5.31 5.39 5.50 5.63 5.81 5.88
0.5 of the way from Γ to T_2: -0.60 -0.58 -0.46 -0.38 -0.36 -0.33 -0.17 -0.10 4.73 4.91 5.20 5.38 5.52 5.63 5.82 5.90
0.5 of the way from U_2 to Γ: -0.60 -0.53 -0.40 -0.39 -0.34 -0.25 -0.21 -0.11 4.58 4.97 5.16 5.29 5.50 5.65 5.79 5.81
0.5 of the way from Γ to V_2: -0.66 -0.55 -0.51 -0.43 -0.36 -0.32 -0.27 -0.23 4.97 5.09 5.20 5.42 5.54 5.66 5.75 5.81
The density of states per eV and atom, smeared by 0.1 eV, against the energy in eV from the valence top. An orbital's share counts only what lies in the atoms' spheres. Energies with no states are left out. Columns: total, O p, Sr d, Th d, Th f.
-3.6: 0.02 0.01 0.00 0.00 0.00
-3.4: 0.21 0.10 0.00 0.02 0.00
-3.2: 0.45 0.23 0.01 0.03 0.00
-3.0: 0.67 0.35 0.01 0.05 0.00
-2.8: 0.75 0.40 0.01 0.05 0.01
-2.6: 0.85 0.47 0.01 0.06 0.01
-2.4: 0.76 0.43 0.01 0.05 0.01
-2.2: 0.93 0.53 0.01 0.05 0.02
-2.0: 0.92 0.54 0.02 0.04 0.02
-1.8: 1.01 0.60 0.02 0.04 0.02
-1.6: 1.03 0.63 0.02 0.03 0.03
-1.4: 1.13 0.71 0.02 0.03 0.03
-1.2: 1.14 0.72 0.02 0.02 0.03
-1.0: 1.14 0.74 0.02 0.02 0.03
-0.8: 1.12 0.74 0.02 0.01 0.03
-0.6: 1.11 0.75 0.01 0.01 0.03
-0.4: 1.00 0.68 0.01 0.01 0.03
-0.2: 0.65 0.45 0.01 0.00 0.02
0.0: 0.13 0.09 0.00 0.00 0.00
4.4: 0.02 0.00 0.01 0.00 0.00
4.6: 0.09 0.01 0.02 0.02 0.01
4.8: 0.16 0.01 0.02 0.02 0.04
5.0: 0.30 0.02 0.03 0.03 0.09
5.2: 0.36 0.02 0.04 0.03 0.13
5.4: 0.45 0.02 0.04 0.03 0.18
5.6: 0.58 0.03 0.06 0.05 0.25
5.8: 0.85 0.04 0.06 0.06 0.47
6.0: 1.19 0.05 0.06 0.06 0.76
6.2: 1.27 0.06 0.05 0.06 0.87
6.4: 1.42 0.07 0.04 0.07 1.00
6.6: 1.67 0.09 0.04 0.10 1.17
6.8: 1.23 0.07 0.03 0.10 0.82
7.0: 0.65 0.05 0.03 0.06 0.37
7.2: 0.72 0.06 0.05 0.08 0.35
7.4: 0.70 0.07 0.07 0.10 0.26
7.6: 0.63 0.06 0.09 0.09 0.17
7.8: 0.58 0.06 0.11 0.08 0.13
8.0: 0.51 0.05 0.10 0.07 0.10

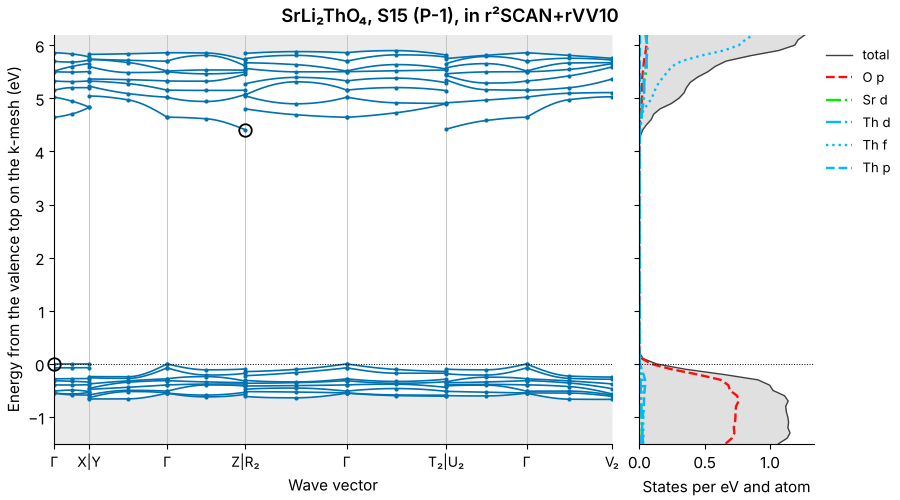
Bands and density of states of S15, in its cell of 32 atoms. The gap is 4.41 eV and indirect. The valence top lies at Γ with most weight on O p, and the conduction bottom at Z with most on Sr d. Dots are calculated levels and lines join them in order of energy; only 16 bands round the valence top were kept, and any others lie in the grey areas. Rings mark the band edges.

S2, an ordered state, has 32 atoms in the cell that was calculated.
Its relaxation, from the learned potential's structure, with the volume in Å³/atom, the pressure in GPa, the largest force in eV/Å and the energy in meV/atom above the last step's:
14.837 -2.46 0.086 +3.48
14.542 -0.81 0.089 +0.51
14.392 +0.08 0.051 +0.05
14.396 +0.02 0.049 +0.04
14.410 0.00 0.013 0.00
Relaxed:
P-1; a 5.382, b 7.237, c 11.844, α 90.3, β 90.0, γ 91.8
Sr 2i 0.457 0.116 0.362
Sr 2i 0.953 0.868 0.142
Li 2i 0.591 0.913 0.928
Li 2i 0.083 0.155 0.567
Li 2i 0.586 0.370 0.942
Li 2i 0.096 0.626 0.561
Th 2i 0.459 0.617 0.359
Th 2i 0.962 0.366 0.137
O 2i 0.737 0.138 0.028
O 2i 0.749 0.165 0.535
O 2i 0.205 0.140 0.192
O 2i 0.704 0.855 0.310
O 2i 0.765 0.594 0.027
O 2i 0.744 0.612 0.521
O 2i 0.224 0.609 0.197
O 2i 0.725 0.387 0.299
Sr has 6 O at 2.40–2.67 Å; Li has 3 or 4 O at 1.84–2.17 Å; Th has 6 O at 2.22–2.46 Å.
By those neighbours, the Sr polyhedra share corners and edges with one another and form sheets; the Li polyhedra share corners and edges with one another and form isolated groups and chains; the Th polyhedra share corners and edges with one another and form sheets. All the bonds between cations and anions together form a three-dimensional network.

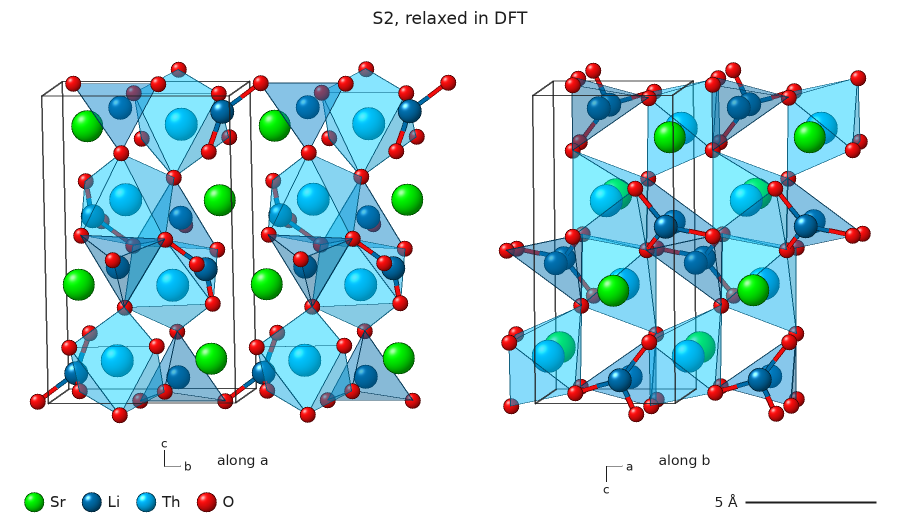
S2, relaxed in DFT, seen along a (left) and along b (right), with its conventional cell outlined. Polyhedra are drawn round Li and Th where four to nine neighbours enclose it, and the bonds of Sr are left out.

Volume 14.41 Å³/atom. Energy +38.8 meV/atom above DFT's lowest, where the learned potential had +9.4 above its own lowest of these.
On the final k-mesh, 4×3×2, the largest force is 0.012 eV/Å.
The gap is 4.30 eV, and the smallest direct one 4.36 eV.
The valence top lies at X, and is 82% O p, 10% Th p and 5% Th f. Its inverse masses along x, y and z are 0.03, 0.41 and 0.33 per electron mass.
The conduction bottom lies at Γ, and is 26% O s, 20% Sr s, 18% Th f, 16% Th s and 8% O p. Its inverse masses along x, y and z are 1.88, 1.83 and 1.74 per electron mass.
The relaxation and the bands in r²SCAN+rVV10 took 621 s on 60 CPU cores (AMD EPYC).
In our DFT code, on that code's own k-mesh, r²SCAN without rVV10 gives a gap of 4.40 eV and the hybrid with 26.7% exact exchange 6.52 eV. That share is 1/ε∞, with ε∞ = 3.74 from r²SCAN's linear response for F1-1, since this one's own ε∞ wasn't calculated. Adding the shift gives 6.42 eV.
The bands nearest the valence top, in eV from it:
Γ: -0.47 -0.44 -0.42 -0.32 -0.27 -0.25 -0.17 -0.06 4.30 4.95 5.16 5.29 5.46 5.49 5.56 5.68
X: -0.61 -0.57 -0.47 -0.45 -0.28 -0.25 -0.02 0.00 5.39 5.44 5.54 5.58 5.66 5.69 5.76 5.83
Y: -0.45 -0.42 -0.38 -0.38 -0.32 -0.27 -0.21 -0.17 4.65 4.69 5.21 5.27 5.46 5.60 5.62 5.64
Z: -0.54 -0.35 -0.34 -0.29 -0.29 -0.21 -0.21 -0.19 4.93 5.15 5.16 5.26 5.39 5.52 5.68 5.71
R_2: -0.48 -0.43 -0.42 -0.41 -0.32 -0.30 -0.24 -0.19 5.43 5.44 5.49 5.49 5.73 5.75 5.81 5.83
T_2: -0.43 -0.41 -0.35 -0.35 -0.28 -0.28 -0.23 -0.18 5.06 5.14 5.15 5.32 5.44 5.49 5.51 5.58
U_2: -0.57 -0.56 -0.39 -0.34 -0.23 -0.21 -0.21 -0.20 5.41 5.42 5.56 5.60 5.64 5.66 5.79 5.86
V_2: -0.71 -0.66 -0.42 -0.35 -0.13 -0.10 -0.10 -0.09 5.38 5.44 5.54 5.61 5.72 5.73 5.74 5.83
0.5 of the way from Γ to X: -0.59 -0.51 -0.43 -0.35 -0.28 -0.24 -0.06 -0.05 4.84 5.22 5.31 5.42 5.49 5.58 5.70 5.72
0.5 of the way from Y to Γ: -0.48 -0.43 -0.41 -0.32 -0.28 -0.26 -0.22 -0.10 4.41 4.88 5.18 5.29 5.45 5.55 5.58 5.66
0.5 of the way from Γ to Z: -0.59 -0.45 -0.36 -0.31 -0.27 -0.21 -0.19 -0.13 4.59 5.10 5.20 5.24 5.39 5.47 5.58 5.70
0.5 of the way from R_2 to Γ: -0.55 -0.47 -0.39 -0.38 -0.27 -0.23 -0.17 -0.10 5.05 5.27 5.30 5.39 5.52 5.65 5.70 5.78
0.5 of the way from Γ to T_2: -0.51 -0.43 -0.34 -0.33 -0.28 -0.25 -0.22 -0.14 4.67 5.06 5.21 5.26 5.37 5.49 5.62 5.71
0.5 of the way from U_2 to Γ: -0.57 -0.45 -0.43 -0.34 -0.28 -0.25 -0.18 -0.06 4.97 5.28 5.35 5.45 5.54 5.64 5.69 5.71
0.5 of the way from Γ to V_2: -0.56 -0.48 -0.42 -0.33 -0.31 -0.22 -0.11 -0.07 4.90 5.22 5.25 5.40 5.50 5.63 5.66 5.76
The density of states per eV and atom, smeared by 0.1 eV, against the energy in eV from the valence top. An orbital's share counts only what lies in the atoms' spheres. Energies with no states are left out. Columns: total, O p, Sr d, Th p, Th d, Th f.
-3.0: 0.08 0.04 0.00 0.00 0.01 0.00
-2.8: 0.64 0.33 0.01 0.00 0.05 0.00
-2.6: 0.94 0.50 0.01 0.00 0.08 0.01
-2.4: 0.86 0.48 0.01 0.00 0.07 0.01
-2.2: 0.93 0.53 0.01 0.00 0.07 0.01
-2.0: 0.90 0.52 0.01 0.00 0.05 0.01
-1.8: 0.95 0.56 0.02 0.01 0.04 0.02
-1.6: 1.06 0.63 0.02 0.01 0.04 0.02
-1.4: 1.24 0.76 0.03 0.01 0.03 0.03
-1.2: 1.36 0.85 0.03 0.01 0.02 0.04
-1.0: 1.39 0.89 0.03 0.02 0.01 0.04
-0.8: 1.37 0.89 0.02 0.03 0.01 0.04
-0.6: 1.08 0.71 0.01 0.03 0.01 0.03
-0.4: 1.08 0.71 0.01 0.06 0.01 0.04
-0.2: 0.91 0.60 0.01 0.06 0.01 0.04
0.0: 0.22 0.15 0.00 0.02 0.00 0.01
0.2: 0.01 0.00 0.00 0.00 0.00 0.00
4.2: 0.01 0.00 0.00 0.00 0.00 0.00
4.4: 0.01 0.00 0.00 0.00 0.00 0.00
4.6: 0.02 0.00 0.00 0.00 0.00 0.00
4.8: 0.06 0.00 0.00 0.00 0.00 0.01
5.0: 0.15 0.01 0.01 0.00 0.01 0.03
5.2: 0.41 0.03 0.04 0.00 0.04 0.11
5.4: 0.63 0.04 0.06 0.00 0.06 0.21
5.6: 0.74 0.05 0.06 0.00 0.06 0.27
5.8: 0.65 0.04 0.04 0.00 0.05 0.26
6.0: 0.78 0.05 0.04 0.00 0.06 0.35
6.2: 0.94 0.06 0.04 0.01 0.05 0.49
6.4: 1.16 0.07 0.04 0.01 0.06 0.68
6.6: 1.58 0.09 0.04 0.01 0.08 1.04
6.8: 1.55 0.09 0.05 0.01 0.10 0.99
7.0: 1.22 0.10 0.04 0.01 0.10 0.70
7.2: 1.21 0.12 0.05 0.01 0.14 0.58
7.4: 0.97 0.10 0.06 0.01 0.13 0.41
7.6: 0.78 0.07 0.05 0.00 0.09 0.36

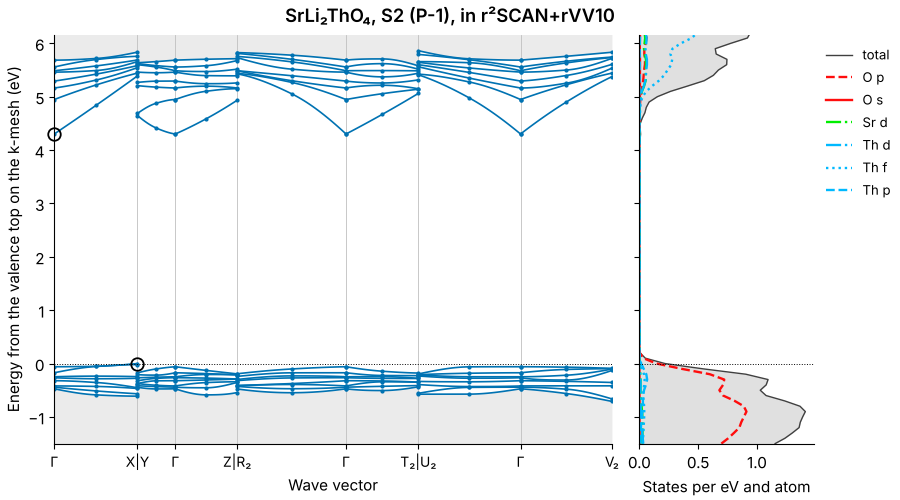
Bands and density of states of S2, in its cell of 32 atoms. The gap is 4.30 eV and indirect. The valence top lies at X with most weight on O p, and the conduction bottom at Γ with most on O s. Dots are calculated levels and lines join them in order of energy; only 16 bands round the valence top were kept, and any others lie in the grey areas. Rings mark the band edges.

S3, an ordered state of polymorph S2, has 32 atoms in the cell that was calculated.
Its relaxation, from the learned potential's structure, with the volume in Å³/atom, the pressure in GPa, the largest force in eV/Å and the energy in meV/atom above the last step's:
14.956 -2.42 0.091 +3.70
14.659 -0.90 0.095 +0.68
14.490 +0.04 0.037 0.00
Relaxed:
P21; a 5.398, b 11.848, c 7.253, α 90.0, β 91.9, γ 90.0
Sr 2a 0.709 0.639 0.737
Sr 2a 0.790 0.361 0.507
Li 2a 0.831 0.069 0.540
Li 2a 0.328 0.435 0.780
Li 2a 0.650 0.937 0.755
Li 2a 0.848 0.061 0.002
Th 2a 0.291 0.141 0.759
Th 2a 0.791 0.360 0.007
O 2a 0.003 0.979 0.765
O 2a 0.994 0.465 0.789
O 2a 0.497 0.036 0.544
O 2a 0.453 0.805 0.769
O 2a 0.043 0.192 0.525
O 2a 0.525 0.305 0.766
O 2a 0.495 0.022 0.992
O 2a 0.029 0.199 0.990
Sr has 6 O at 2.42–2.69 Å; Li has 3 or 4 O at 1.84–2.18 Å; Th has 6 O at 2.21–2.47 Å.
By those neighbours, the Sr polyhedra share corners and edges with one another and form sheets; the Li polyhedra share corners and edges with one another and form isolated groups; the Th polyhedra share corners and edges with one another and form sheets. All the bonds between cations and anions together form a three-dimensional network.

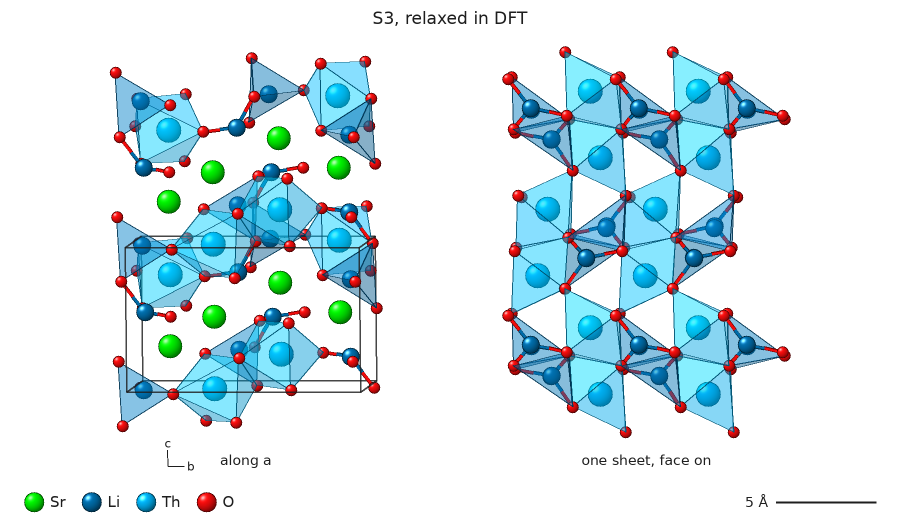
S3, relaxed in DFT, seen along a (left) and as one sheet, face on (right), with its conventional cell outlined. Polyhedra are drawn round Li and Th where four to nine neighbours enclose it, and the bonds of Sr are left out.

Volume 14.49 Å³/atom. Energy +43.1 meV/atom above DFT's lowest, where the learned potential had +11.9 above its own lowest of these.
On the final k-mesh, 4×3×2, the largest force is 0.037 eV/Å.
The gap is 4.12 eV, and the smallest direct one 4.24 eV.
The valence top lies at Y_2, and is 81% O p, 10% Th p and 7% Th f. Its inverse masses along x, y and z are 0.16, 0.29 and 0.33 per electron mass.
The conduction bottom lies at Γ, and is 26% O s, 19% Sr s, 16% Th s, 16% Th f and 9% O p. Its inverse masses along x, y and z are 1.88, 1.71 and 1.84 per electron mass.
The relaxation and the bands in r²SCAN+rVV10 took 1087 s on 60 CPU cores (AMD EPYC).
In our DFT code, on that code's own k-mesh, r²SCAN without rVV10 gives a gap of 4.23 eV and the hybrid with 26.7% exact exchange 6.33 eV. That share is 1/ε∞, with ε∞ = 3.74 from r²SCAN's linear response for F1-1, since this one's own ε∞ wasn't calculated. Adding the shift gives 6.22 eV.
The bands nearest the valence top, in eV from it:
Γ: -0.62 -0.61 -0.49 -0.47 -0.44 -0.33 -0.22 -0.12 4.12 4.82 5.07 5.11 5.32 5.35 5.42 5.64
Z: -0.62 -0.62 -0.50 -0.50 -0.44 -0.44 -0.20 -0.20 4.48 4.48 5.12 5.12 5.38 5.38 5.46 5.46
D: -0.58 -0.58 -0.56 -0.56 -0.41 -0.41 -0.21 -0.21 4.87 4.87 5.09 5.09 5.36 5.36 5.45 5.45
B: -0.62 -0.59 -0.55 -0.46 -0.45 -0.42 -0.20 -0.19 4.81 4.86 5.03 5.15 5.33 5.47 5.52 5.54
A: -0.64 -0.62 -0.58 -0.58 -0.47 -0.40 -0.22 -0.17 5.22 5.27 5.30 5.38 5.42 5.44 5.62 5.75
E: -0.67 -0.67 -0.53 -0.53 -0.40 -0.40 -0.24 -0.24 5.21 5.21 5.34 5.34 5.50 5.50 5.71 5.71
C_2: -0.69 -0.69 -0.63 -0.63 -0.30 -0.30 -0.09 -0.09 5.19 5.19 5.39 5.39 5.53 5.53 5.63 5.63
Y_2: -0.74 -0.66 -0.57 -0.56 -0.45 -0.28 -0.20 0.00 5.21 5.23 5.35 5.42 5.42 5.45 5.60 5.75
0.5 of the way from Γ to Z: -0.63 -0.61 -0.49 -0.49 -0.46 -0.35 -0.23 -0.15 4.23 4.72 5.09 5.12 5.34 5.37 5.42 5.61
0.5 of the way from Z to D: -0.61 -0.61 -0.49 -0.49 -0.45 -0.45 -0.21 -0.21 4.68 4.68 5.10 5.10 5.34 5.34 5.48 5.48
0.5 of the way from D to B: -0.60 -0.58 -0.56 -0.48 -0.44 -0.42 -0.20 -0.20 4.84 4.87 5.04 5.14 5.33 5.41 5.48 5.50
0.5 of the way from B to Γ: -0.62 -0.62 -0.56 -0.46 -0.45 -0.36 -0.22 -0.15 4.40 4.96 5.03 5.11 5.29 5.40 5.43 5.58
0.5 of the way from Γ to A: -0.68 -0.61 -0.57 -0.53 -0.44 -0.36 -0.26 -0.08 4.77 5.12 5.18 5.25 5.42 5.53 5.57 5.58
0.5 of the way from A to E: -0.66 -0.65 -0.56 -0.52 -0.46 -0.40 -0.23 -0.19 5.20 5.26 5.30 5.39 5.43 5.50 5.63 5.76
0.5 of the way from E to Z: -0.69 -0.69 -0.54 -0.54 -0.43 -0.43 -0.15 -0.15 4.96 4.96 5.20 5.20 5.40 5.40 5.61 5.61
0.5 of the way from Z to C_2: -0.68 -0.68 -0.54 -0.54 -0.36 -0.36 -0.15 -0.15 4.87 4.87 5.18 5.18 5.39 5.39 5.60 5.60
0.5 of the way from C_2 to Y_2: -0.73 -0.66 -0.60 -0.59 -0.41 -0.22 -0.20 -0.02 5.20 5.21 5.36 5.42 5.47 5.48 5.60 5.72
0.5 of the way from Y_2 to Γ: -0.66 -0.63 -0.61 -0.55 -0.45 -0.29 -0.16 -0.06 4.65 5.09 5.11 5.24 5.35 5.47 5.53 5.63
The density of states per eV and atom, smeared by 0.1 eV, against the energy in eV from the valence top. An orbital's share counts only what lies in the atoms' spheres. Energies with no states are left out. Columns: total, O p, Sr d, Th d, Th f.
-3.2: 0.05 0.03 0.00 0.00 0.00
-3.0: 0.54 0.28 0.00 0.05 0.00
-2.8: 0.98 0.53 0.01 0.08 0.01
-2.6: 0.82 0.45 0.01 0.06 0.01
-2.4: 0.84 0.47 0.01 0.06 0.01
-2.2: 0.93 0.54 0.01 0.06 0.01
-2.0: 1.05 0.62 0.02 0.05 0.02
-1.8: 0.90 0.54 0.02 0.03 0.02
-1.6: 1.10 0.67 0.02 0.03 0.03
-1.4: 1.43 0.89 0.03 0.02 0.04
-1.2: 1.43 0.91 0.03 0.02 0.04
-1.0: 1.19 0.77 0.02 0.01 0.03
-0.8: 1.17 0.77 0.01 0.01 0.03
-0.6: 1.16 0.77 0.01 0.01 0.04
-0.4: 0.74 0.49 0.01 0.01 0.03
-0.2: 0.51 0.33 0.00 0.00 0.03
0.0: 0.14 0.09 0.00 0.00 0.01
4.0: 0.01 0.00 0.00 0.00 0.00
4.2: 0.01 0.00 0.00 0.00 0.00
4.4: 0.02 0.00 0.00 0.00 0.00
4.6: 0.06 0.00 0.00 0.00 0.01
4.8: 0.14 0.01 0.01 0.01 0.02
5.0: 0.33 0.02 0.03 0.03 0.08
5.2: 0.58 0.03 0.05 0.06 0.18
5.4: 0.77 0.05 0.06 0.07 0.27
5.6: 0.66 0.04 0.04 0.06 0.26
5.8: 0.80 0.05 0.05 0.06 0.35
6.0: 0.92 0.06 0.04 0.06 0.47
6.2: 1.14 0.07 0.04 0.06 0.64
6.4: 1.26 0.08 0.03 0.07 0.79
6.6: 1.46 0.09 0.04 0.08 0.97
6.8: 1.40 0.10 0.05 0.10 0.85
7.0: 1.17 0.10 0.05 0.12 0.61
7.2: 1.05 0.10 0.06 0.13 0.49
7.4: 0.88 0.09 0.05 0.11 0.40

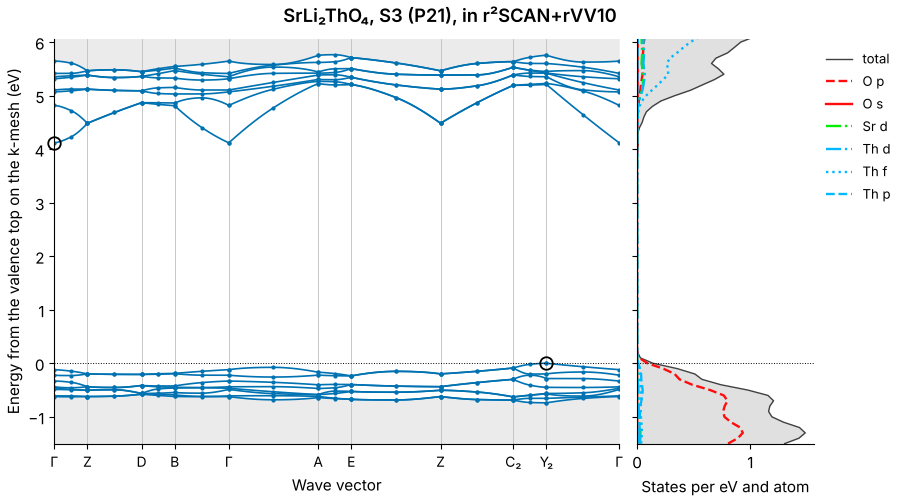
Bands and density of states of S3, in its cell of 32 atoms. The gap is 4.12 eV and indirect. The valence top lies at Y₂ with most weight on O p, and the conduction bottom at Γ with most on O s. Dots are calculated levels and lines join them in order of energy; only 16 bands round the valence top were kept, and any others lie in the grey areas. Rings mark the band edges.

S85, an ordered state, has 16 atoms in the cell that was calculated.
Its relaxation, from the learned potential's structure, with the volume in Å³/atom, the pressure in GPa, the largest force in eV/Å and the energy in meV/atom above the last step's:
14.710 -2.54 0.073 +3.32
14.294 +0.15 0.022 +0.03
14.314 0.00 0.002 0.00
Relaxed:
Imma; a 7.395, b 7.632, c 8.115, α 90.0, β 90.0, γ 90.0
Sr 4d 0.250 0.750 0.250
Li 8f 0.158 0.000 0.500
Th 4e 0.000 0.250 0.234
O 8h 0.000 0.533 0.309
O 8i 0.249 0.250 0.438
Sr has 6 O at 2.53 Å; Li has 4 O at 1.96–2.08 Å; Th has 6 O at 2.24–2.48 Å.
By those neighbours, the Sr polyhedra share edges with one another and form chains; the Li polyhedra share corners and edges with one another and form chains; the Th polyhedra share edges with one another and form chains. All the bonds between cations and anions together form a three-dimensional network.

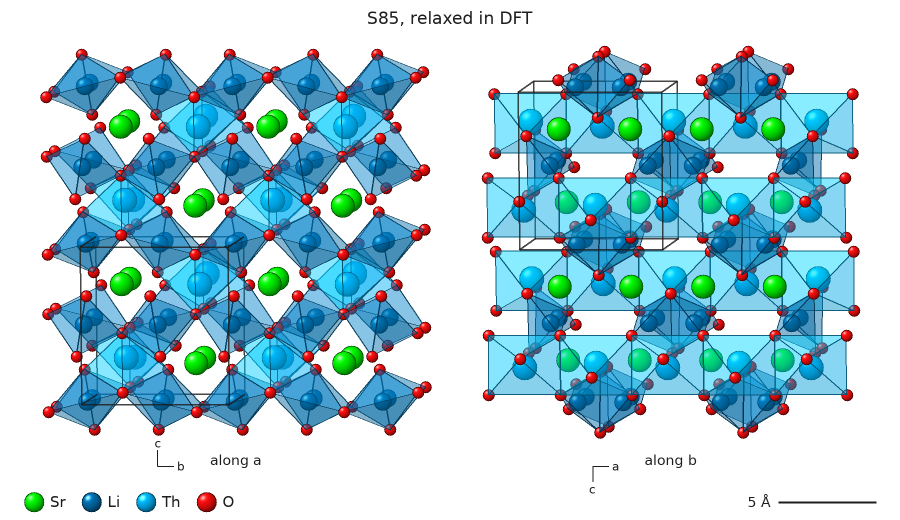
S85, relaxed in DFT, seen along a (left) and along b (right), with its conventional cell outlined. Polyhedra are drawn round Li and Th, and the bonds of Sr are left out.

Volume 14.31 Å³/atom. Energy +61.2 meV/atom above DFT's lowest, where the learned potential had +35.6 above its own lowest of these.
On the final k-mesh, 4×4×5, the largest force is 0.002 eV/Å.
The gap is 3.62 eV, and the smallest direct one 3.88 eV.
The valence top lies at 0.25 of the way from SIGMA_0 to Γ, and is 81% O p, 9% Th p, 5% Th f and 3% Th d. Its inverse masses along x, y and z are 0.18, 1.03 and 0.10 per electron mass.
The conduction bottom lies at Γ, and is 20% O s, 16% O p, 16% Th f, 13% Th s and 11% Sr s. Its inverse masses along x, y and z are 1.83, 1.54 and 1.84 per electron mass.
The relaxation and the bands in r²SCAN+rVV10 took 1614 s on 16 CPU cores (AMD EPYC).
In our DFT code, on that code's own k-mesh, r²SCAN without rVV10 gives a gap of 3.73 eV and the hybrid with 26.7% exact exchange 5.83 eV. That share is 1/ε∞, with ε∞ = 3.74 from r²SCAN's linear response for F1-1, since this one's own ε∞ wasn't calculated. Adding the shift gives 5.73 eV.
The bands nearest the valence top, in eV from it:
Γ: -1.04 -0.83 -0.82 -0.76 -0.56 -0.52 -0.32 -0.23 3.65 5.07 5.11 5.56 5.91 5.94 6.21 6.21
X: -0.96 -0.89 -0.85 -0.83 -0.56 -0.54 -0.04 0.00 4.96 5.09 5.35 5.70 5.88 5.92 6.24 6.26
F_2: -0.98 -0.94 -0.86 -0.81 -0.64 -0.51 -0.03 0.00 4.95 5.09 5.38 5.71 5.88 5.93 6.18 6.28
SIGMA_0: -0.98 -0.94 -0.86 -0.81 -0.64 -0.51 -0.03 0.00 4.95 5.09 5.38 5.71 5.88 5.93 6.18 6.28
Y_0: -0.96 -0.89 -0.86 -0.83 -0.57 -0.56 -0.04 -0.01 4.96 5.07 5.37 5.70 5.88 5.91 6.24 6.25
U_0: -0.96 -0.89 -0.86 -0.83 -0.57 -0.56 -0.04 -0.01 4.96 5.07 5.37 5.70 5.88 5.91 6.24 6.25
R: -1.14 -1.08 -0.99 -0.89 -0.77 -0.57 -0.09 -0.01 4.69 5.06 5.60 5.68 5.88 5.96 6.04 6.17
W: -1.05 -1.05 -0.94 -0.94 -0.73 -0.73 -0.31 -0.31 4.89 4.89 5.70 5.70 5.85 5.85 6.10 6.10
S: -1.07 -0.96 -0.96 -0.76 -0.58 -0.56 -0.45 -0.08 4.71 4.97 5.24 5.80 5.82 6.00 6.11 6.16
T: -1.08 -1.08 -0.94 -0.94 -0.67 -0.67 -0.35 -0.35 4.75 4.75 5.72 5.72 5.76 5.76 6.04 6.04
0.25 of the way from Γ to X: -0.93 -0.86 -0.76 -0.69 -0.57 -0.57 -0.27 -0.20 3.89 5.10 5.18 5.68 5.95 5.97 6.19 6.24
0.5 of the way from Γ to X: -0.97 -0.96 -0.72 -0.70 -0.63 -0.46 -0.18 -0.11 4.41 5.10 5.39 5.92 5.97 5.97 6.17 6.22
0.75 of the way from Γ to X: -1.04 -1.02 -0.81 -0.69 -0.60 -0.52 -0.08 -0.03 4.81 5.10 5.49 5.84 5.92 5.92 6.14 6.25
0.25 of the way from X to F_2: -0.96 -0.90 -0.85 -0.83 -0.57 -0.54 -0.04 0.00 4.96 5.09 5.35 5.70 5.88 5.92 6.23 6.26
0.5 of the way from X to F_2: -0.96 -0.91 -0.85 -0.82 -0.59 -0.52 -0.04 0.00 4.96 5.09 5.36 5.70 5.88 5.92 6.22 6.27
0.75 of the way from X to F_2: -0.97 -0.93 -0.86 -0.82 -0.61 -0.51 -0.04 0.00 4.95 5.09 5.36 5.70 5.88 5.92 6.20 6.28
0.25 of the way from SIGMA_0 to Γ: -1.09 -1.06 -1.01 -0.96 -0.76 -0.55 -0.03 0.02 4.76 5.08 5.63 5.73 5.77 5.91 6.07 6.25
0.5 of the way from SIGMA_0 to Γ: -1.08 -0.98 -0.96 -0.85 -0.77 -0.74 -0.08 0.00 4.38 5.08 5.39 5.67 5.73 6.05 6.08 6.20
0.75 of the way from SIGMA_0 to Γ: -1.00 -0.96 -0.86 -0.80 -0.74 -0.59 -0.18 -0.14 3.89 5.11 5.15 5.57 5.86 5.93 6.19 6.23
0.25 of the way from Γ to Y_0: -1.05 -0.88 -0.85 -0.78 -0.73 -0.57 -0.27 -0.25 3.85 5.08 5.11 5.57 5.86 5.95 6.18 6.19
0.5 of the way from Γ to Y_0: -1.14 -1.09 -1.02 -0.88 -0.73 -0.71 -0.23 -0.13 4.32 5.03 5.24 5.62 5.74 5.94 6.13 6.25
0.75 of the way from Γ to Y_0: -1.02 -1.00 -0.88 -0.86 -0.81 -0.65 -0.11 -0.06 4.76 4.99 5.53 5.56 5.79 5.91 6.15 6.20
0.25 of the way from U_0 to X: -0.96 -0.89 -0.85 -0.83 -0.57 -0.55 -0.04 -0.01 4.96 5.08 5.36 5.70 5.88 5.92 6.24 6.25
0.5 of the way from U_0 to X: -0.96 -0.89 -0.85 -0.83 -0.56 -0.55 -0.04 0.00 4.96 5.09 5.35 5.70 5.88 5.92 6.24 6.26
0.75 of the way from U_0 to X: -0.96 -0.89 -0.85 -0.83 -0.56 -0.55 -0.04 0.00 4.96 5.09 5.35 5.70 5.88 5.92 6.24 6.26
0.25 of the way from Γ to R: -0.94 -0.91 -0.85 -0.76 -0.62 -0.57 -0.24 -0.20 3.79 5.11 5.12 5.60 5.91 5.94 6.19 6.22
0.5 of the way from Γ to R: -1.02 -0.94 -0.88 -0.73 -0.71 -0.61 -0.17 -0.11 4.13 5.08 5.27 5.69 5.85 5.99 6.14 6.20
0.75 of the way from Γ to R: -1.12 -1.03 -0.90 -0.80 -0.77 -0.60 -0.11 -0.03 4.51 5.07 5.46 5.75 5.81 6.01 6.07 6.12
0.25 of the way from R to W: -1.14 -1.08 -0.98 -0.88 -0.76 -0.60 -0.12 -0.04 4.70 5.06 5.61 5.69 5.87 5.98 6.02 6.16
0.5 of the way from R to W: -1.12 -1.08 -0.96 -0.85 -0.73 -0.68 -0.19 -0.14 4.74 5.03 5.64 5.71 5.83 5.97 6.02 6.15
0.75 of the way from R to W: -1.10 -1.06 -0.98 -0.80 -0.79 -0.71 -0.28 -0.26 4.81 4.97 5.67 5.73 5.81 5.91 6.07 6.13
0.25 of the way from W to S: -1.08 -1.03 -1.00 -0.83 -0.79 -0.65 -0.34 -0.27 4.85 4.93 5.55 5.82 5.82 5.86 6.10 6.11
0.5 of the way from W to S: -1.10 -1.00 -0.95 -0.76 -0.75 -0.61 -0.37 -0.18 4.79 4.95 5.39 5.80 5.81 5.98 6.08 6.13
0.75 of the way from W to S: -1.08 -0.97 -0.95 -0.74 -0.63 -0.59 -0.41 -0.11 4.74 4.96 5.28 5.79 5.82 6.03 6.09 6.12
0.25 of the way from S to Γ: -0.97 -0.95 -0.90 -0.74 -0.65 -0.49 -0.45 -0.11 4.48 5.02 5.24 5.77 5.87 5.99 6.13 6.17
0.5 of the way from S to Γ: -0.89 -0.88 -0.83 -0.73 -0.68 -0.58 -0.32 -0.19 4.09 5.06 5.19 5.68 5.90 5.97 6.17 6.18
0.75 of the way from S to Γ: -0.91 -0.87 -0.83 -0.77 -0.60 -0.55 -0.28 -0.25 3.77 5.10 5.11 5.59 5.91 5.95 6.19 6.21
0.25 of the way from Γ to T: -1.01 -0.87 -0.86 -0.79 -0.61 -0.60 -0.24 -0.23 3.78 5.10 5.11 5.56 5.90 5.92 6.20 6.21
0.5 of the way from Γ to T: -1.01 -0.95 -0.92 -0.87 -0.70 -0.64 -0.30 -0.17 4.10 5.04 5.23 5.58 5.86 5.89 6.18 6.21
0.75 of the way from Γ to T: -1.07 -1.03 -0.94 -0.93 -0.72 -0.65 -0.38 -0.23 4.46 4.93 5.47 5.64 5.80 5.92 6.03 6.19
0.25 of the way from T to W: -1.10 -1.10 -0.94 -0.94 -0.68 -0.68 -0.34 -0.34 4.77 4.77 5.73 5.73 5.77 5.77 6.05 6.05
0.5 of the way from T to W: -1.06 -1.06 -0.95 -0.95 -0.70 -0.70 -0.33 -0.33 4.82 4.82 5.72 5.72 5.80 5.80 6.06 6.06
0.75 of the way from T to W: -1.05 -1.05 -0.95 -0.95 -0.72 -0.72 -0.32 -0.32 4.87 4.87 5.71 5.71 5.83 5.83 6.09 6.09
The density of states per eV and atom, smeared by 0.1 eV, against the energy in eV from the valence top. An orbital's share counts only what lies in the atoms' spheres. Energies with no states are left out. Columns: total, O p, Sr d, Th p, Th d, Th f.
-3.2: 0.12 0.06 0.00 0.00 0.01 0.00
-3.0: 0.45 0.23 0.01 0.00 0.04 0.00
-2.8: 0.87 0.46 0.01 0.00 0.07 0.01
-2.6: 1.04 0.57 0.01 0.00 0.08 0.01
-2.4: 0.96 0.54 0.01 0.01 0.06 0.01
-2.2: 1.03 0.59 0.02 0.01 0.05 0.01
-2.0: 0.90 0.53 0.02 0.01 0.04 0.02
-1.8: 1.06 0.64 0.02 0.01 0.04 0.02
-1.6: 1.06 0.65 0.02 0.01 0.03 0.03
-1.4: 1.24 0.78 0.02 0.01 0.02 0.03
-1.2: 1.43 0.91 0.02 0.02 0.02 0.04
-1.0: 1.44 0.94 0.02 0.03 0.02 0.04
-0.8: 1.26 0.83 0.01 0.04 0.01 0.04
-0.6: 0.81 0.54 0.01 0.04 0.01 0.02
-0.4: 0.31 0.20 0.00 0.02 0.00 0.01
-0.2: 0.66 0.44 0.01 0.04 0.01 0.03
0.0: 0.35 0.23 0.00 0.02 0.01 0.02
0.2: 0.01 0.01 0.00 0.00 0.00 0.00
3.6: 0.01 0.00 0.00 0.00 0.00 0.00
3.8: 0.01 0.00 0.00 0.00 0.00 0.00
4.0: 0.06 0.00 0.00 0.00 0.00 0.00
4.2: 0.05 0.00 0.00 0.00 0.00 0.00
4.4: 0.09 0.01 0.00 0.00 0.00 0.01
4.6: 0.20 0.02 0.01 0.00 0.01 0.02
4.8: 0.28 0.03 0.01 0.00 0.02 0.05
5.0: 0.46 0.04 0.02 0.00 0.03 0.12
5.2: 0.25 0.02 0.03 0.00 0.02 0.06
5.4: 0.25 0.02 0.03 0.00 0.03 0.07
5.6: 0.54 0.04 0.04 0.00 0.06 0.20
5.8: 0.94 0.06 0.05 0.00 0.10 0.45
6.0: 1.09 0.05 0.06 0.00 0.06 0.63
6.2: 1.33 0.05 0.08 0.00 0.06 0.81
6.4: 1.17 0.06 0.06 0.00 0.04 0.75
6.6: 1.23 0.08 0.06 0.01 0.05 0.81
6.8: 1.27 0.09 0.06 0.01 0.07 0.82
7.0: 0.79 0.05 0.06 0.00 0.07 0.43
7.2: 0.91 0.06 0.10 0.00 0.06 0.46
7.4: 1.23 0.08 0.13 0.01 0.07 0.67
7.6: 1.09 0.09 0.11 0.01 0.11 0.50

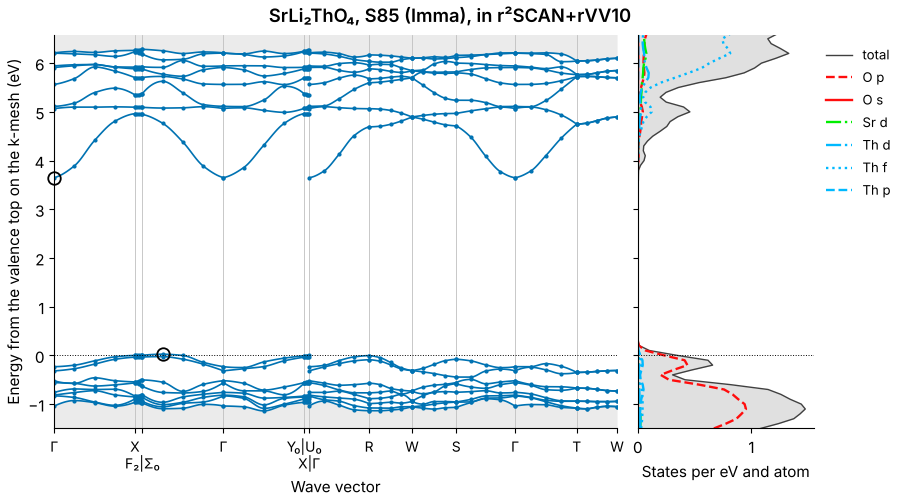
Bands and density of states of S85, in its cell of 16 atoms. The gap is 3.62 eV and indirect. The valence top lies between Σ₀ and Γ with most weight on O p, and the conduction bottom at Γ with most on O s. Dots are calculated levels and lines join them in order of energy; only 16 bands round the valence top were kept, and any others lie in the grey areas. Rings mark the band edges.

S91, an ordered state, has 16 atoms in the cell that was calculated.
Its relaxation, from the learned potential's structure, with the volume in Å³/atom, the pressure in GPa, the largest force in eV/Å and the energy in meV/atom above the last step's:
13.376 -2.89 0.064 +3.69
12.973 +0.20 0.038 +0.06
12.994 +0.03 0.011 0.00
Relaxed:
C2; a 9.770, b 7.330, c 6.313, α 90.0, β 113.1, γ 90.0
Sr 4c 0.672 0.476 0.459
Li 2b 0.000 0.386 0.500
Li 4c 0.978 0.555 0.773
Li 2a 0.000 0.843 0.000
Th 4c 0.806 0.244 0.018
O 4c 0.920 0.296 0.739
O 4c 0.837 0.702 0.785
O 4c 0.842 0.527 0.253
O 4c 0.395 0.454 0.185
Sr has 7 O at 2.51–2.71 Å; Li has 3 or 4 O at 1.77–2.06 Å; Th has 7 O at 2.23–2.53 Å.
By those neighbours, the Sr polyhedra share edges with one another and form sheets; the Li polyhedra share corners and edges with one another and form chains; the Th polyhedra share edges with one another and form sheets. All the bonds between cations and anions together form a three-dimensional network.

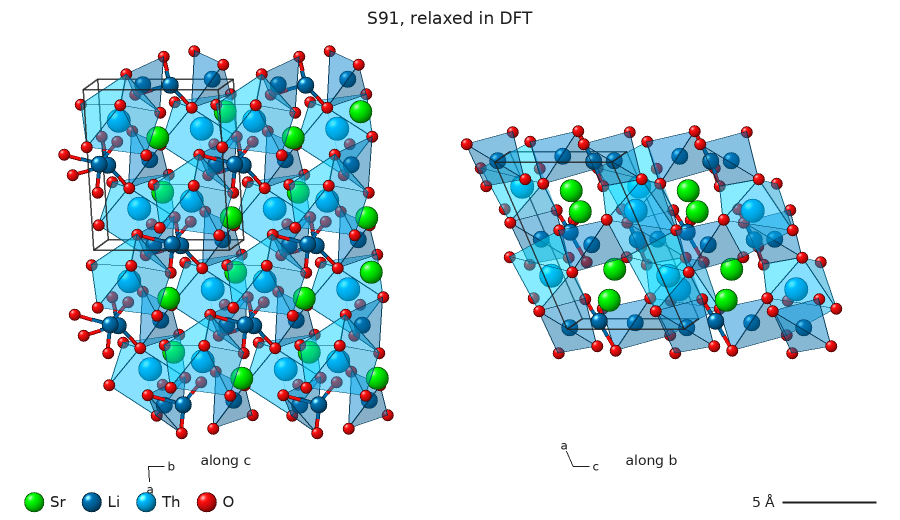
S91, relaxed in DFT, seen along c (left) and along b (right), with its conventional cell outlined. Polyhedra are drawn round Li and Th where four to nine neighbours enclose it, and the bonds of Sr are left out.

Volume 12.99 Å³/atom. Energy +38.6 meV/atom above DFT's lowest, where the learned potential had +37.1 above its own lowest of these.
On the final k-mesh, 4×4×4, the largest force is 0.009 eV/Å.
The gap is 4.70 eV, and the smallest direct one 4.72 eV.
The valence top lies at 0.25 of the way from Y_2 to Γ, and is 88% O p, 6% Th p and 5% Th f. Its inverse masses along x, y and z are 0.17, 0.10 and 0.20 per electron mass.
The conduction bottom lies at Y_2, and is 38% Th d, 25% Sr d, 18% Th f and 12% O p. Its inverse masses along x, y and z are 0.50, 0.50 and 0.80 per electron mass.
The relaxation and the bands in r²SCAN+rVV10 took 949 s on 16 CPU cores (Intel(R) Xeon(R) Processor).
In our DFT code, on that code's own k-mesh, r²SCAN without rVV10 gives a gap of 4.75 eV and the hybrid with 26.7% exact exchange 6.95 eV. That share is 1/ε∞, with ε∞ = 3.74 from r²SCAN's linear response for F1-1, since this one's own ε∞ wasn't calculated. Adding the shift gives 6.90 eV.
The bands nearest the valence top, in eV from it:
Γ: -0.82 -0.71 -0.58 -0.37 -0.29 -0.18 -0.11 -0.08 4.75 5.20 5.59 5.90 5.91 6.13 6.20 6.26
C: -0.81 -0.78 -0.64 -0.45 -0.35 -0.26 -0.26 -0.02 4.74 5.48 5.82 5.97 6.16 6.24 6.35 6.40
C_2: -0.81 -0.78 -0.64 -0.45 -0.35 -0.26 -0.26 -0.02 4.74 5.48 5.82 5.97 6.16 6.24 6.35 6.40
Y_2: -0.79 -0.75 -0.73 -0.46 -0.31 -0.25 -0.22 -0.01 4.71 5.47 5.82 5.96 6.21 6.24 6.34 6.42
M_2: -0.99 -0.62 -0.40 -0.37 -0.30 -0.21 -0.17 -0.01 5.27 5.34 5.55 5.79 6.05 6.23 6.33 6.43
D: -0.84 -0.66 -0.55 -0.44 -0.39 -0.36 -0.14 -0.09 5.35 5.39 5.66 5.77 6.02 6.25 6.26 6.32
D_2: -0.84 -0.66 -0.55 -0.44 -0.39 -0.36 -0.14 -0.09 5.35 5.39 5.66 5.77 6.02 6.25 6.26 6.32
A: -0.75 -0.61 -0.54 -0.49 -0.38 -0.37 -0.15 -0.03 5.35 5.54 5.75 5.88 5.92 5.98 6.15 6.22
L_2: -0.83 -0.71 -0.61 -0.51 -0.29 -0.27 -0.17 -0.08 5.20 5.58 5.68 5.79 6.06 6.12 6.26 6.32
V_2: -0.85 -0.67 -0.59 -0.49 -0.43 -0.25 -0.17 -0.14 4.99 5.53 5.80 5.84 6.10 6.14 6.22 6.29
0.25 of the way from Γ to C: -0.78 -0.70 -0.56 -0.39 -0.36 -0.28 -0.17 -0.08 4.83 5.37 5.61 5.91 5.91 6.12 6.22 6.23
0.5 of the way from Γ to C: -0.75 -0.69 -0.66 -0.49 -0.41 -0.36 -0.18 -0.12 4.92 5.47 5.78 5.93 5.96 6.17 6.23 6.24
0.75 of the way from Γ to C: -0.81 -0.67 -0.62 -0.47 -0.44 -0.25 -0.24 -0.14 4.86 5.50 5.78 5.96 6.04 6.24 6.32 6.36
0.25 of the way from C_2 to Y_2: -0.81 -0.77 -0.67 -0.45 -0.34 -0.26 -0.25 -0.01 4.73 5.47 5.82 5.97 6.18 6.24 6.35 6.41
0.5 of the way from C_2 to Y_2: -0.80 -0.77 -0.70 -0.45 -0.32 -0.25 -0.24 -0.01 4.71 5.47 5.82 5.96 6.20 6.24 6.34 6.41
0.75 of the way from C_2 to Y_2: -0.79 -0.76 -0.72 -0.45 -0.31 -0.25 -0.23 -0.01 4.71 5.47 5.82 5.96 6.21 6.24 6.34 6.42
0.25 of the way from Y_2 to Γ: -0.83 -0.73 -0.55 -0.49 -0.36 -0.30 -0.23 0.01 4.77 5.46 5.83 5.96 6.12 6.25 6.31 6.34
0.5 of the way from Y_2 to Γ: -0.72 -0.63 -0.59 -0.53 -0.40 -0.30 -0.23 0.00 4.86 5.45 5.78 5.89 5.95 6.19 6.24 6.27
0.75 of the way from Y_2 to Γ: -0.78 -0.69 -0.58 -0.45 -0.27 -0.25 -0.16 -0.06 4.81 5.33 5.62 5.88 5.90 6.15 6.20 6.24
0.25 of the way from Γ to M_2: -0.76 -0.69 -0.57 -0.39 -0.28 -0.24 -0.12 -0.09 4.86 5.38 5.58 5.81 5.89 6.13 6.20 6.24
0.5 of the way from Γ to M_2: -0.73 -0.52 -0.47 -0.41 -0.33 -0.26 -0.19 -0.06 5.09 5.43 5.70 5.77 5.92 6.14 6.20 6.27
0.75 of the way from Γ to M_2: -0.81 -0.66 -0.41 -0.34 -0.28 -0.26 -0.20 -0.03 5.26 5.34 5.58 5.77 6.05 6.19 6.30 6.43
0.25 of the way from M_2 to D: -0.94 -0.62 -0.43 -0.38 -0.31 -0.22 -0.18 -0.01 5.28 5.34 5.56 5.79 6.05 6.24 6.32 6.40
0.5 of the way from M_2 to D: -0.86 -0.61 -0.52 -0.39 -0.34 -0.25 -0.17 -0.03 5.31 5.34 5.59 5.77 6.06 6.25 6.30 6.36
0.75 of the way from M_2 to D: -0.81 -0.63 -0.57 -0.41 -0.39 -0.29 -0.16 -0.06 5.34 5.35 5.62 5.76 6.05 6.26 6.28 6.32
0.25 of the way from D_2 to A: -0.78 -0.69 -0.55 -0.46 -0.44 -0.36 -0.12 -0.11 5.37 5.43 5.71 5.84 5.94 6.20 6.21 6.35
0.5 of the way from D_2 to A: -0.80 -0.60 -0.53 -0.48 -0.43 -0.33 -0.13 -0.12 5.38 5.46 5.78 5.84 5.89 6.13 6.17 6.30
0.75 of the way from D_2 to A: -0.77 -0.56 -0.52 -0.49 -0.40 -0.35 -0.14 -0.08 5.36 5.51 5.77 5.85 5.92 6.04 6.16 6.23
0.25 of the way from A to Γ: -0.75 -0.63 -0.51 -0.47 -0.39 -0.36 -0.14 -0.04 5.25 5.58 5.73 5.82 5.93 6.01 6.15 6.21
0.5 of the way from A to Γ: -0.77 -0.65 -0.59 -0.43 -0.35 -0.28 -0.14 -0.05 5.05 5.56 5.61 5.75 5.96 6.09 6.14 6.21
0.75 of the way from A to Γ: -0.80 -0.73 -0.61 -0.40 -0.31 -0.20 -0.12 -0.07 4.84 5.30 5.60 5.82 5.95 6.13 6.20 6.21
0.25 of the way from L_2 to Γ: -0.81 -0.68 -0.60 -0.48 -0.36 -0.26 -0.17 -0.07 5.21 5.52 5.72 5.77 6.08 6.11 6.20 6.33
0.5 of the way from L_2 to Γ: -0.77 -0.61 -0.54 -0.48 -0.36 -0.28 -0.19 -0.06 5.08 5.50 5.71 5.81 5.96 6.06 6.16 6.29
0.75 of the way from L_2 to Γ: -0.77 -0.70 -0.57 -0.38 -0.33 -0.21 -0.16 -0.07 4.86 5.38 5.58 5.82 5.93 6.11 6.19 6.24
0.25 of the way from Γ to V_2: -0.78 -0.71 -0.57 -0.40 -0.32 -0.21 -0.14 -0.09 4.80 5.30 5.60 5.89 5.91 6.13 6.20 6.25
0.5 of the way from Γ to V_2: -0.78 -0.64 -0.60 -0.50 -0.43 -0.27 -0.16 -0.08 4.89 5.47 5.70 5.88 5.92 6.12 6.18 6.24
0.75 of the way from Γ to V_2: -0.85 -0.68 -0.57 -0.51 -0.44 -0.29 -0.17 -0.10 4.96 5.51 5.82 5.86 6.03 6.13 6.20 6.26
The density of states per eV and atom, smeared by 0.1 eV, against the energy in eV from the valence top. An orbital's share counts only what lies in the atoms' spheres. Energies with no states are left out. Columns: total, O p, Sr d, Th d, Th f.
-3.2: 0.04 0.02 0.00 0.00 0.00
-3.0: 0.26 0.13 0.00 0.02 0.00
-2.8: 0.67 0.35 0.01 0.05 0.00
-2.6: 0.80 0.43 0.01 0.06 0.01
-2.4: 0.93 0.51 0.01 0.06 0.01
-2.2: 0.88 0.49 0.01 0.06 0.01
-2.0: 0.86 0.49 0.01 0.05 0.01
-1.8: 0.95 0.55 0.01 0.05 0.02
-1.6: 0.93 0.55 0.02 0.03 0.02
-1.4: 1.09 0.66 0.02 0.03 0.03
-1.2: 1.03 0.64 0.02 0.02 0.03
-1.0: 1.29 0.83 0.02 0.02 0.04
-0.8: 1.08 0.70 0.02 0.01 0.03
-0.6: 1.18 0.78 0.01 0.01 0.04
-0.4: 1.33 0.90 0.01 0.01 0.04
-0.2: 1.14 0.79 0.01 0.01 0.03
0.0: 0.51 0.35 0.00 0.00 0.02
0.2: 0.02 0.01 0.00 0.00 0.00
4.6: 0.01 0.00 0.00 0.00 0.00
4.8: 0.12 0.01 0.01 0.02 0.02
5.0: 0.24 0.02 0.03 0.03 0.04
5.2: 0.21 0.02 0.02 0.03 0.04
5.4: 0.34 0.02 0.02 0.03 0.13
5.6: 0.61 0.04 0.03 0.05 0.26
5.8: 0.85 0.05 0.04 0.07 0.41
6.0: 0.82 0.04 0.03 0.06 0.46
6.2: 1.34 0.06 0.05 0.08 0.88
6.4: 1.14 0.05 0.04 0.06 0.76
6.6: 1.38 0.07 0.04 0.09 0.89
6.8: 1.50 0.08 0.04 0.08 1.04
7.0: 1.17 0.08 0.03 0.06 0.78
7.2: 0.89 0.07 0.04 0.07 0.51
7.4: 0.78 0.06 0.04 0.10 0.42
7.6: 0.51 0.04 0.03 0.08 0.22
7.8: 0.42 0.03 0.04 0.06 0.13
8.0: 0.52 0.04 0.08 0.06 0.14
8.2: 0.57 0.04 0.12 0.06 0.14

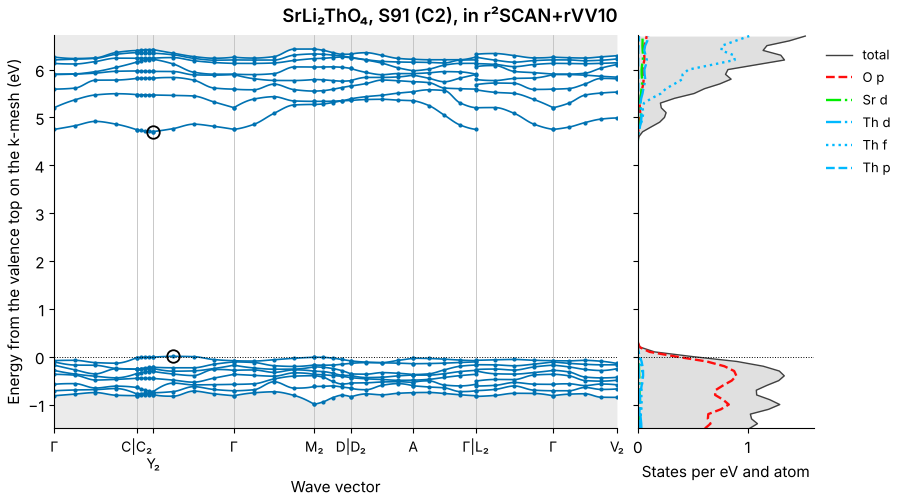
Bands and density of states of S91, in its cell of 16 atoms. The gap is 4.70 eV and indirect. The valence top lies between Y₂ and Γ with most weight on O p, and the conduction bottom at Y₂ with most on Th d. Dots are calculated levels and lines join them in order of energy; only 16 bands round the valence top were kept, and any others lie in the grey areas. Rings mark the band edges.
